# The electronic structure of KLuBr4, state by state

The nominal charges in KLuBr4 are K +1, Lu +3 and Br -1. A search with a learned interatomic potential found its low states, of which a few were chosen to stand for the rest. The states were relaxed in DFT (VASP 6.6.1, r²SCAN+rVV10, PAW, a cutoff of 600 eV, no spin-orbit coupling and no U), keeping their symmetry. They were picked by the potential's energies, as the lowest states of the close polymorphs and of some unlike ones, so some low states are left out. The relaxations used a coarser k-mesh than the final energies and bands. A structure is given by its space group, its conventional cell in Å and degrees, and one atom of each site, with its Wyckoff position and fractional coordinates. Wave vectors and meshes refer to the primitive cell that was calculated, which isn't always the one printed. An atom's neighbours are those within 1.2 times the distance of its nearest, with each distance scaled by the two atoms' covalent radii, and any within the sum of those radii.

S1, an ordered state, has 36 atoms in the cell that was calculated.
Its relaxation, from the learned potential's structure, with the volume in Å³/atom, the pressure in GPa, the largest force in eV/Å and the energy in meV/atom above the last step's:
33.403 +0.32 0.105 +0.60
34.075 +0.05 0.100 +1.08
33.406 -0.01 0.008 0.00
Relaxed:
P-1; a 6.733, b 12.898, c 14.340, α 78.5, β 83.3, γ 81.7
K 2i 0.966 0.541 0.669
K 2i 0.225 0.138 0.993
K 2i 0.616 0.193 0.335
Lu 2i 0.257 0.555 0.922
Lu 2i 0.678 0.113 0.747
Lu 2i 0.184 0.222 0.590
Br 2i 0.452 0.359 0.012
Br 2i 0.778 0.123 0.919
Br 2i 0.810 0.308 0.656
Br 2i 0.967 0.432 0.900
Br 2i 0.052 0.740 0.848
Br 2i 0.446 0.543 0.748
Br 2i 0.526 0.931 0.819
Br 2i 0.312 0.237 0.767
Br 2i 0.050 0.027 0.680
Br 2i 0.900 0.798 0.583
Br 2i 0.291 0.415 0.522
Br 2i 0.557 0.103 0.567
K has 7 Br at 3.25–3.73 Å; Lu has 6 Br at 2.65–2.84 Å.
By those neighbours, the K polyhedra share corners and edges with one another and form sheets; the Lu polyhedra share edges with one another and form chains. All the bonds between cations and anions together form a three-dimensional network.

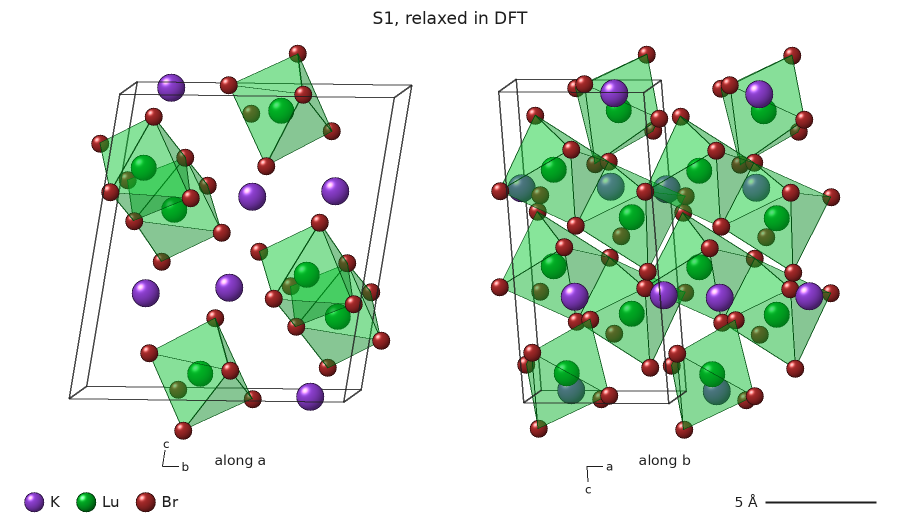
S1, relaxed in DFT, seen along a (left) and along b (right), with its conventional cell outlined. Polyhedra are drawn round Lu, and the bonds of K are left out.

Volume 33.41 Å³/atom. Energy +0.1 meV/atom above DFT's lowest, where the learned potential had 0.0 above its own lowest of these.
On the final k-mesh, 4×2×2, the largest force is 0.009 eV/Å.
The gap is 4.67 eV, and the smallest direct one 4.76 eV.
The valence top lies at k = (0.000, 0.000, 0.000) in the calculated cell's axes, and is 94% Br p. Its inverse masses along x, y and z are 0.93, 0.27 and 0.14 per electron mass.
The conduction bottom lies at k = (0.500, 0.000, 0.000) in the calculated cell's axes, and is 80% Lu d, 10% Br p and 8% Br d. Its inverse masses along x, y and z are 0.67, 0.13 and 0.24 per electron mass.
The relaxation and the bands in r²SCAN+rVV10 took 58.48 CPU core-hours.
In our DFT code, on that code's own k-mesh, r²SCAN without rVV10 gives a gap of 4.73 eV and the hybrid with 32.6% exact exchange 7.09 eV. That share is 1/ε∞, with ε∞ = 3.07 from r²SCAN's linear response for S5, since this one's own ε∞ wasn't calculated. Adding the shift gives 7.02 eV.
The density of states per eV and atom, smeared by 0.1 eV, against the energy in eV from the valence top. An orbital's share counts only what lies in the atoms' spheres. Energies with no states are left out. Columns: total, K d, Br p, Br d, Lu s, Lu d, Lu f.
-3.8: 0.10 0.00 0.00 0.00 0.00 0.00 0.10
-3.6: 4.78 0.00 0.07 0.00 0.00 0.00 4.64
-3.4: 6.49 0.00 0.08 0.00 0.01 0.00 6.30
-3.2: 0.87 0.00 0.25 0.00 0.04 0.01 0.31
-3.0: 0.74 0.00 0.31 0.00 0.05 0.01 0.05
-2.8: 0.28 0.00 0.12 0.00 0.02 0.00 0.01
-2.6: 0.52 0.00 0.25 0.00 0.00 0.02 0.01
-2.4: 1.17 0.00 0.57 0.00 0.00 0.06 0.01
-2.2: 1.28 0.00 0.63 0.00 0.00 0.07 0.01
-2.0: 1.13 0.00 0.56 0.00 0.00 0.06 0.01
-1.8: 1.25 0.00 0.64 0.00 0.01 0.06 0.01
-1.6: 1.50 0.00 0.78 0.00 0.00 0.08 0.02
-1.4: 1.30 0.00 0.69 0.00 0.00 0.06 0.02
-1.2: 1.38 0.00 0.75 0.00 0.00 0.03 0.02
-1.0: 1.70 0.00 0.96 0.00 0.00 0.03 0.02
-0.8: 1.71 0.00 0.99 0.00 0.00 0.03 0.02
-0.6: 1.65 0.00 0.98 0.00 0.00 0.02 0.02
-0.4: 1.75 0.00 1.06 0.00 0.00 0.01 0.02
-0.2: 1.55 0.00 0.97 0.00 0.00 0.01 0.02
0.0: 0.43 0.00 0.27 0.00 0.00 0.00 0.00
0.2: 0.01 0.00 0.01 0.00 0.00 0.00 0.00
4.6: 0.13 0.00 0.01 0.01 0.00 0.07 0.00
4.8: 0.70 0.00 0.05 0.03 0.00 0.35 0.00
5.0: 0.83 0.00 0.05 0.03 0.00 0.43 0.00
5.2: 0.79 0.00 0.05 0.03 0.00 0.41 0.00
5.4: 0.64 0.00 0.03 0.02 0.00 0.36 0.00
5.6: 1.08 0.00 0.05 0.03 0.01 0.63 0.00
5.8: 0.85 0.00 0.05 0.02 0.01 0.49 0.00
6.0: 0.13 0.00 0.01 0.00 0.00 0.05 0.00
6.2: 0.15 0.00 0.01 0.00 0.01 0.02 0.00
6.4: 0.19 0.00 0.01 0.00 0.00 0.04 0.00
6.6: 0.42 0.01 0.02 0.01 0.01 0.13 0.00
6.8: 0.73 0.01 0.04 0.03 0.01 0.25 0.00
7.0: 0.96 0.02 0.06 0.05 0.01 0.35 0.00
7.2: 1.06 0.03 0.07 0.06 0.02 0.35 0.00
7.4: 1.04 0.05 0.08 0.05 0.04 0.25 0.00
7.6: 0.90 0.05 0.07 0.05 0.05 0.15 0.00
7.8: 0.85 0.06 0.06 0.05 0.06 0.10 0.00
8.0: 0.90 0.07 0.07 0.05 0.06 0.10 0.00
8.2: 0.89 0.08 0.07 0.05 0.05 0.09 0.00

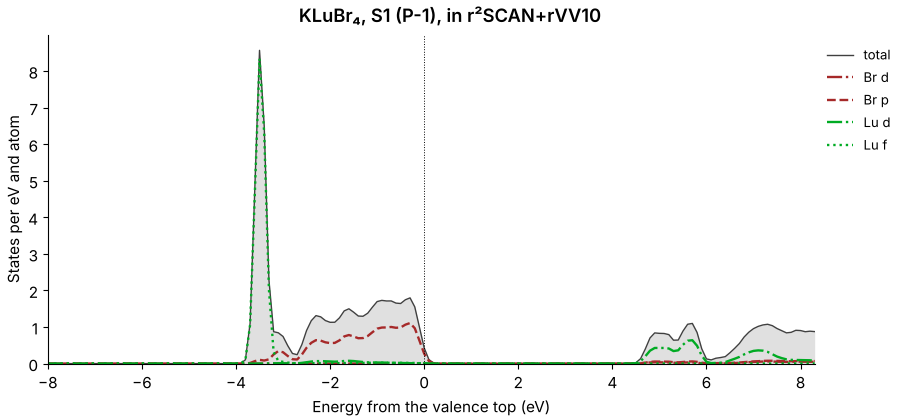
Density of states of S1, smeared by 0.1 eV. The gap on the k-mesh is 4.67 eV. The valence top has most weight on Br p, and the conduction bottom on Lu d. No bands along a path were calculated for this cell of 36 atoms.

S106, an ordered state, has 24 atoms in the cell that was calculated.
Relaxed:
P1; a 6.879, b 7.424, c 17.372, α 90.1, β 90.3, γ 116.4
K 0.709 0.757 0.544
K 0.270 0.155 0.042
K 0.626 0.913 0.169
K 0.369 0.030 0.668
Lu 0.018 0.506 0.920
Lu 0.976 0.440 0.419
Lu 0.415 0.324 0.293
Lu 0.575 0.620 0.793
Br 0.245 0.768 0.497
Br 0.754 0.180 0.998
Br 0.345 0.827 0.838
Br 0.646 0.117 0.338
Br 0.863 0.934 0.715
Br 0.125 0.004 0.216
Br 0.200 0.556 0.279
Br 0.789 0.386 0.780
Br 0.750 0.649 0.369
Br 0.245 0.298 0.871
Br 0.797 0.730 0.935
Br 0.200 0.218 0.435
Br 0.246 0.666 0.048
Br 0.750 0.290 0.547
Br 0.639 0.468 0.164
Br 0.342 0.468 0.665
K has 6 or 7 Br at 3.18–3.85 Å (uncounted ones from 3.84); Lu has 6 Br at 2.66–2.84 Å.
By those neighbours, the K polyhedra share corners and edges with one another and form sheets; the Lu polyhedra share edges with one another and form chains. All the bonds between cations and anions together form a three-dimensional network.
Volume 33.12 Å³/atom. Energy +15.2 meV/atom above DFT's lowest, where the learned potential had +16.2 above its own lowest of these.
On the final k-mesh, 4×4×2, the largest force is 0.011 eV/Å.
The gap is 4.53 eV, and the smallest direct one 4.66 eV.
The valence top lies at Γ, and is 97% Br p. Its inverse masses along x, y and z are 0.32, 1.29 and 0.19 per electron mass.
The conduction bottom lies at k = (0.500, 0.250, 0.000) in the calculated cell's axes, and is 80% Lu d, 9% Br p and 8% Br d. Its inverse masses along x, y and z are 0.88, 0.43 and 0.37 per electron mass.
The relaxation and the bands in r²SCAN+rVV10 took 35.53 CPU core-hours.
In our DFT code, on that code's own k-mesh, r²SCAN without rVV10 gives a gap of 4.60 eV and the hybrid with 32.4% exact exchange 6.94 eV. That share is 1/ε∞, with ε∞ = 3.09 from r²SCAN's linear response for this state. Adding the shift gives 6.87 eV.
The r²SCAN and hybrid runs together took 1.44 CPU core-hours.

S11, an ordered state, has 24 atoms in the cell that was calculated.
Relaxed:
Pbcn; a 7.011, b 17.671, c 7.001, α 90.0, β 90.0, γ 90.0
K 4c 0.500 0.180 0.750
Lu 4c 0.000 0.067 0.250
Br 8d 0.220 0.047 0.926
Br 8d 0.240 0.172 0.377
K has 6 Br at 3.19–3.29 Å; Lu has 6 Br at 2.66–2.82 Å.
By those neighbours, the K polyhedra share corners with one another and form sheets; the Lu polyhedra share edges with one another and form chains. All the bonds between cations and anions together form a three-dimensional network.
Volume 36.14 Å³/atom. Energy +13.9 meV/atom above DFT's lowest, where the learned potential had +8.5 above its own lowest of these.
On the final k-mesh, 4×4×2, the largest force is 0.006 eV/Å.
The gap is 4.93 eV, and the smallest direct one 4.99 eV.
The valence top lies at Γ, and is 97% Br p. Its inverse masses along x, y and z are 0.41, 0.08 and 0.27 per electron mass.
The conduction bottom lies at Z, and is 78% Lu d, 10% Br p and 7% Br d, 2-fold degenerate or nearly so. Its inverse masses along x, y and z, as a mean over those bands, are 0.09, 0.07 and 0.07 per electron mass.
The relaxation and the bands in r²SCAN+rVV10 took 51.93 CPU core-hours.
In our DFT code, on that code's own k-mesh, r²SCAN without rVV10 gives a gap of 4.95 eV and the hybrid with 35.3% exact exchange 7.52 eV. That share is 1/ε∞, with ε∞ = 2.83 from r²SCAN's linear response for this state. Adding the shift gives 7.49 eV.
The r²SCAN and hybrid runs together took 0.68 CPU core-hours.

S12, an ordered state, has 24 atoms in the cell that was calculated.
Its relaxation, from the learned potential's structure, with the volume in Å³/atom, the pressure in GPa, the largest force in eV/Å and the energy in meV/atom above the last step's:
32.920 +0.37 0.099 +0.60
33.583 +0.07 0.093 +0.85
33.076 +0.02 0.005 0.00
Relaxed:
P21/c; a 6.587, b 18.169, c 7.105, α 90.0, β 111.0, γ 90.0
K 4e 0.642 0.442 0.311
Lu 4e 0.531 0.688 0.272
Br 4e 0.807 0.598 0.543
Br 4e 0.722 0.429 0.887
Br 4e 0.256 0.312 0.998
Br 4e 0.256 0.717 0.481
K has 7 Br at 3.21–3.60 Å; Lu has 6 Br at 2.69–2.83 Å.
By those neighbours, the K polyhedra share corners and edges with one another and form sheets; the Lu polyhedra share edges with one another and form chains. All the bonds between cations and anions together form a three-dimensional network.

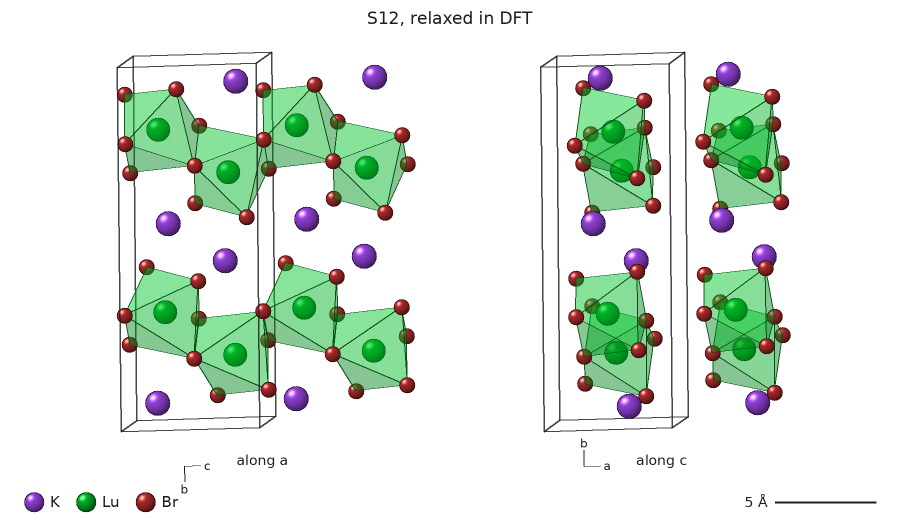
S12, relaxed in DFT, seen along a (left) and along c (right), with its conventional cell outlined. Polyhedra are drawn round Lu, and the bonds of K are left out.

Volume 33.08 Å³/atom. Energy +9.5 meV/atom above DFT's lowest, where the learned potential had +8.8 above its own lowest of these.
On the final k-mesh, 4×4×2, the largest force is 0.007 eV/Å.
The gap is 4.69 eV, and the smallest direct one 4.78 eV.
The valence top lies at Γ, and is 96% Br p. Its inverse masses along x, y and z are 1.35, 0.10 and 0.20 per electron mass.
The conduction bottom lies at A, and is 79% Lu d, 10% Br p and 7% Br d, 2-fold degenerate or nearly so. Its inverse masses along x, y and z, as a mean over those bands, are 0.44, 0.08 and 0.33 per electron mass.
The relaxation and the bands in r²SCAN+rVV10 took 37.55 CPU core-hours.
In our DFT code, on that code's own k-mesh, r²SCAN without rVV10 gives a gap of 4.73 eV and the hybrid with 32.6% exact exchange 7.08 eV. That share is 1/ε∞, with ε∞ = 3.07 from r²SCAN's linear response for S5, since this one's own ε∞ wasn't calculated. Adding the shift gives 7.04 eV.
The r²SCAN and hybrid runs together took 2.15 CPU core-hours.
The bands nearest the valence top, in eV from it:
Γ: -0.18 -0.14 -0.01 0.00 4.88 4.91 5.01 5.03
Z: -0.15 -0.15 -0.01 -0.01 4.90 4.90 5.02 5.02
D: -0.29 -0.29 -0.20 -0.20 4.89 4.89 4.98 4.98
B: -0.29 -0.29 -0.20 -0.20 4.92 4.92 4.95 4.95
A: -0.20 -0.20 -0.08 -0.08 4.69 4.69 4.74 4.74
E: -0.20 -0.20 -0.08 -0.08 4.70 4.70 4.73 4.73
C_2: -0.34 -0.34 -0.28 -0.28 4.83 4.83 4.89 4.89
Y_2: -0.38 -0.29 -0.29 -0.27 4.80 4.85 4.89 4.90
0.5 of the way from Γ to Z: -0.17 -0.14 -0.01 0.00 4.89 4.91 5.01 5.03
0.5 of the way from Z to D: -0.21 -0.21 -0.10 -0.10 4.93 4.93 4.98 4.98
0.5 of the way from D to B: -0.29 -0.29 -0.20 -0.20 4.90 4.90 4.97 4.97
0.5 of the way from B to Γ: -0.25 -0.16 -0.14 -0.07 4.91 4.96 4.98 5.00
0.5 of the way from Γ to A: -0.17 -0.11 -0.10 -0.05 4.77 4.83 4.84 4.87
0.5 of the way from A to E: -0.20 -0.20 -0.08 -0.08 4.69 4.69 4.74 4.74
0.5 of the way from E to Z: -0.14 -0.14 -0.07 -0.07 4.80 4.80 4.85 4.85
0.5 of the way from Z to C_2: -0.26 -0.26 -0.14 -0.14 4.93 4.93 4.99 4.99
0.5 of the way from C_2 to Y_2: -0.37 -0.30 -0.28 -0.27 4.81 4.85 4.89 4.90
0.5 of the way from Y_2 to Γ: -0.28 -0.20 -0.19 -0.12 4.92 4.94 4.98 4.99
The density of states per eV and atom, smeared by 0.1 eV, against the energy in eV from the valence top. An orbital's share counts only what lies in the atoms' spheres. Energies with no states are left out. Columns: total, Br p, Lu s, Lu d, Lu f.
-3.8: 0.64 0.01 0.00 0.00 0.62
-3.6: 8.54 0.09 0.00 0.00 8.34
-3.4: 2.61 0.05 0.01 0.00 2.49
-3.2: 0.52 0.21 0.04 0.01 0.04
-3.0: 0.80 0.34 0.05 0.01 0.04
-2.8: 0.33 0.14 0.02 0.01 0.01
-2.6: 0.70 0.33 0.00 0.03 0.01
-2.4: 0.96 0.46 0.00 0.05 0.01
-2.2: 1.30 0.64 0.01 0.06 0.01
-2.0: 1.30 0.65 0.01 0.06 0.01
-1.8: 1.36 0.69 0.00 0.07 0.01
-1.6: 1.22 0.63 0.00 0.06 0.01
-1.4: 1.40 0.75 0.00 0.06 0.02
-1.2: 1.50 0.82 0.00 0.04 0.02
-1.0: 1.69 0.96 0.00 0.03 0.02
-0.8: 1.76 1.02 0.00 0.03 0.02
-0.6: 1.83 1.09 0.00 0.02 0.02
-0.4: 1.74 1.07 0.00 0.01 0.02
-0.2: 1.18 0.74 0.00 0.01 0.01
0.0: 0.34 0.22 0.00 0.00 0.00
0.2: 0.01 0.01 0.00 0.00 0.00
4.6: 0.12 0.01 0.00 0.06 0.00
4.8: 0.85 0.06 0.01 0.43 0.00
5.0: 0.85 0.05 0.01 0.44 0.00
5.2: 1.00 0.06 0.00 0.55 0.00
5.4: 1.02 0.06 0.01 0.58 0.00
5.6: 1.01 0.06 0.01 0.59 0.00
5.8: 0.22 0.01 0.00 0.11 0.00
6.0: 0.13 0.01 0.01 0.01 0.00

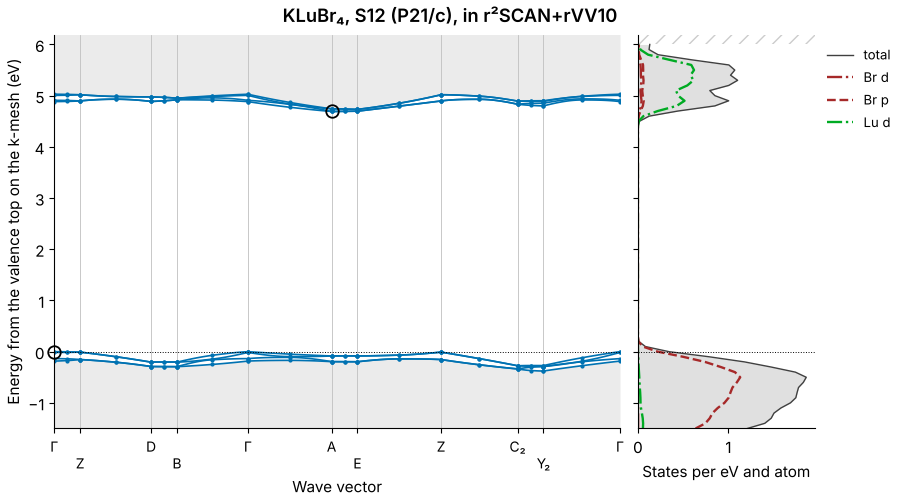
Bands and density of states of S12, in its cell of 24 atoms. The gap is 4.69 eV and indirect. The valence top lies at Γ with most weight on Br p, and the conduction bottom at A with most on Lu d. Dots are calculated levels and lines join them in order of energy; only 8 bands round the valence top were kept, and any others lie in the grey areas. Rings mark the band edges. The density of states is known only up to 6.0 eV, and is hatched above.

S145, an ordered state of polymorph S147, has 48 atoms in the cell that was calculated.
Relaxed:
P1; a 9.597, b 9.601, c 18.781, α 101.8, β 97.3, γ 92.4
K 0.399 0.666 0.298
K 0.872 0.555 0.205
K 0.441 0.213 0.687
K 0.516 0.802 0.813
K 0.890 0.103 0.290
K 0.369 0.093 0.202
K 0.922 0.744 0.690
K 0.019 0.331 0.809
Lu 0.168 0.878 0.446
Lu 0.361 0.648 0.062
Lu 0.468 0.689 0.568
Lu 0.558 0.331 0.934
Lu 0.659 0.370 0.438
Lu 0.859 0.146 0.058
Lu 0.964 0.201 0.564
Lu 0.060 0.833 0.935
Br 0.458 0.857 0.462
Br 0.812 0.415 0.031
Br 0.190 0.755 0.569
Br 0.622 0.062 0.953
Br 0.390 0.446 0.455
Br 0.906 0.866 0.055
Br 0.234 0.151 0.534
Br 0.527 0.620 0.948
Br 0.094 0.624 0.358
Br 0.069 0.251 0.170
Br 0.469 0.539 0.672
Br 0.326 0.224 0.843
Br 0.193 0.990 0.326
Br 0.178 0.663 0.158
Br 0.589 0.915 0.670
Br 0.193 0.823 0.818
Br 0.946 0.342 0.447
Br 0.312 0.916 0.033
Br 0.681 0.241 0.561
Br 0.126 0.565 0.954
Br 0.895 0.945 0.456
Br 0.406 0.365 0.055
Br 0.735 0.634 0.533
Br 0.024 0.120 0.945
Br 0.587 0.114 0.352
Br 0.577 0.755 0.169
Br 0.984 0.061 0.673
Br 0.829 0.714 0.845
Br 0.669 0.492 0.322
Br 0.680 0.170 0.158
Br 0.059 0.441 0.660
Br 0.696 0.318 0.819
K has 6 or 7 Br at 3.12–3.86 Å (uncounted ones from 3.93); Lu has 6 Br at 2.66–2.84 Å.
By those neighbours, the K polyhedra share corners and edges with one another and form sheets; the Lu polyhedra share edges with one another and form chains. All the bonds between cations and anions together form a three-dimensional network.
Volume 34.92 Å³/atom. Energy +20.4 meV/atom above DFT's lowest, where the learned potential had +17.3 above its own lowest of these.
On the final k-mesh, 3×3×2, the largest force is 0.018 eV/Å.
The gap is 4.71 eV, and the smallest direct one 4.73 eV.
The valence top lies at k = (0.000, 0.000, 0.500) in the calculated cell's axes, and is 97% Br p. Its inverse masses along x, y and z are 0.16, -0.03 and 0.03 per electron mass.
The conduction bottom lies at k = (0.333, 0.333, 0.000) in the calculated cell's axes, and is 79% Lu d, 10% Br p and 7% Br d. Its inverse masses along x, y and z are 0.42, 0.40 and 0.07 per electron mass.
The relaxation and the bands in r²SCAN+rVV10 took 91.53 CPU core-hours.
In our DFT code, on that code's own k-mesh, r²SCAN without rVV10 gives a gap of 4.72 eV and the hybrid with 32.6% exact exchange 7.08 eV. That share is 1/ε∞, with ε∞ = 3.07 from r²SCAN's linear response for S5, since this one's own ε∞ wasn't calculated. Adding the shift gives 7.07 eV.
The r²SCAN and hybrid runs together took 7.15 CPU core-hours.

S147, an ordered state, has 24 atoms in the cell that was calculated.
Relaxed:
P1; a 6.687, b 6.943, c 18.345, α 93.0, β 97.1, γ 90.2
K 0.727 0.762 0.705
K 0.240 0.298 0.797
K 0.977 0.207 0.313
K 0.517 0.706 0.188
Lu 0.598 0.287 0.558
Lu 0.945 0.715 0.940
Lu 0.595 0.770 0.434
Lu 0.959 0.228 0.066
Br 0.848 0.601 0.546
Br 0.194 0.400 0.969
Br 0.370 0.436 0.434
Br 0.739 0.562 0.048
Br 0.387 0.945 0.544
Br 0.718 0.042 0.945
Br 0.843 0.091 0.466
Br 0.200 0.908 0.053
Br 0.356 0.466 0.644
Br 0.150 0.819 0.830
Br 0.351 0.924 0.327
Br 0.708 0.109 0.156
Br 0.849 0.192 0.676
Br 0.683 0.515 0.843
Br 0.835 0.647 0.334
Br 0.203 0.370 0.182
K has 6 Br at 3.12–3.77 Å; Lu has 6 Br at 2.66–2.83 Å.
By those neighbours, the K polyhedra share corners and edges with one another and form sheets; the Lu polyhedra share edges with one another and form chains. All the bonds between cations and anions together form a three-dimensional network.
Volume 35.16 Å³/atom. Energy +20.6 meV/atom above DFT's lowest, where the learned potential had +17.4 above its own lowest of these.
On the final k-mesh, 4×4×2, the largest force is 0.008 eV/Å.
The gap is 4.73 eV, and the smallest direct one 4.74 eV.
The valence top lies at Γ, and is 97% Br p. Its inverse masses along x, y and z are -0.02, 0.02 and 0.04 per electron mass.
The conduction bottom lies at X, and is 79% Lu d, 10% Br p and 7% Br d. Its inverse masses along x, y and z are 0.09, 0.51 and 0.07 per electron mass.
The relaxation and the bands in r²SCAN+rVV10 took 30.43 CPU core-hours.
In our DFT code, on that code's own k-mesh, r²SCAN without rVV10 gives a gap of 4.80 eV and the hybrid with 34.4% exact exchange 7.30 eV. That share is 1/ε∞, with ε∞ = 2.91 from r²SCAN's linear response for this state. Adding the shift gives 7.23 eV.
The r²SCAN and hybrid runs together took 2.97 CPU core-hours.

S2, an ordered state, has 24 atoms in the cell that was calculated.
Its relaxation, from the learned potential's structure, with the volume in Å³/atom, the pressure in GPa, the largest force in eV/Å and the energy in meV/atom above the last step's:
33.654 +0.32 0.100 +0.58
34.332 +0.06 0.096 +0.98
33.690 +0.01 0.006 0.00
Relaxed:
P21/c; a 7.126, b 6.704, c 17.614, α 90.0, β 106.1, γ 90.0
K 4e 0.632 0.124 0.175
Lu 4e 0.102 0.749 0.068
Br 4e 0.260 0.080 0.015
Br 4e 0.110 0.915 0.422
Br 4e 0.456 0.616 0.147
Br 4e 0.939 0.420 0.302
K has 8 Br at 3.27–3.88 Å; Lu has 6 Br at 2.65–2.83 Å.
By those neighbours, the K polyhedra share corners and edges with one another and form a three-dimensional network; the Lu polyhedra share edges with one another and form chains. All the bonds between cations and anions together form a three-dimensional network.

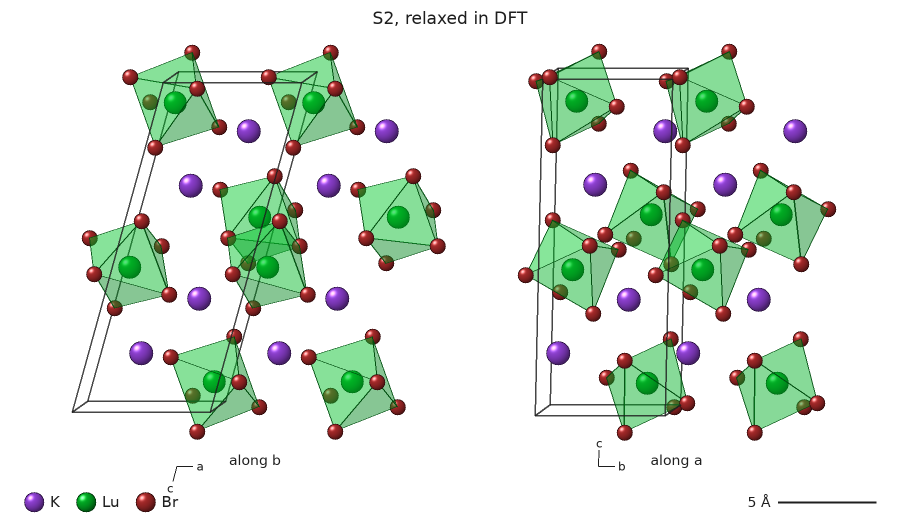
S2, relaxed in DFT, seen along b (left) and along a (right), with its conventional cell outlined. Polyhedra are drawn round Lu, and the bonds of K are left out.

Volume 33.69 Å³/atom. Energy +0.8 meV/atom above DFT's lowest, where the learned potential had +0.1 above its own lowest of these.
On the final k-mesh, 4×4×2, the largest force is 0.009 eV/Å.
The gap is 4.70 eV, and the smallest direct one 4.89 eV.
The valence top lies at Γ, and is 95% Br p and 3% Lu f. Its inverse masses along x, y and z are 0.47, 1.26 and 0.35 per electron mass.
The conduction bottom lies at E, and is 77% Lu d, 12% Br p and 8% Br d, 2-fold degenerate or nearly so. Its inverse masses along x, y and z, as a mean over those bands, are 0.08, 0.74 and 0.02 per electron mass.
The relaxation and the bands in r²SCAN+rVV10 took 29.67 CPU core-hours.
In our DFT code, on that code's own k-mesh, r²SCAN without rVV10 gives a gap of 4.75 eV and the hybrid with 33.0% exact exchange 7.13 eV. That share is 1/ε∞, with ε∞ = 3.03 from r²SCAN's linear response for this state. Adding the shift gives 7.07 eV.
The r²SCAN and hybrid runs together took 0.56 CPU core-hours.
The bands nearest the valence top, in eV from it:
Γ: -0.40 -0.36 -0.22 -0.17 -0.15 -0.13 -0.12 0.00 5.05 5.10 5.12 5.14 5.16 5.17 5.21 5.49
Z: -0.35 -0.35 -0.30 -0.30 -0.20 -0.20 -0.18 -0.18 4.78 4.78 4.80 4.80 5.30 5.30 5.46 5.46
D: -0.35 -0.35 -0.34 -0.34 -0.18 -0.18 -0.16 -0.16 4.78 4.78 4.81 4.81 5.30 5.30 5.44 5.44
B: -0.42 -0.42 -0.30 -0.30 -0.14 -0.14 -0.04 -0.04 5.07 5.07 5.12 5.12 5.19 5.19 5.53 5.53
A: -0.38 -0.38 -0.30 -0.30 -0.20 -0.20 -0.12 -0.12 5.00 5.00 5.09 5.09 5.18 5.18 5.51 5.51
E: -0.36 -0.36 -0.31 -0.31 -0.21 -0.21 -0.20 -0.20 4.70 4.70 4.82 4.82 5.25 5.25 5.26 5.26
C_2: -0.36 -0.36 -0.29 -0.29 -0.24 -0.24 -0.19 -0.19 4.70 4.70 4.81 4.81 5.22 5.22 5.30 5.30
Y_2: -0.37 -0.32 -0.27 -0.26 -0.24 -0.20 -0.19 -0.06 5.01 5.02 5.05 5.08 5.15 5.22 5.49 5.51
0.1 of the way from Γ to Z: -0.40 -0.36 -0.22 -0.17 -0.15 -0.13 -0.13 -0.01 5.04 5.08 5.13 5.13 5.17 5.17 5.22 5.50
0.2 of the way from Γ to Z: -0.39 -0.36 -0.22 -0.18 -0.15 -0.14 -0.14 -0.04 5.00 5.04 5.10 5.12 5.16 5.20 5.28 5.51
0.3 of the way from Γ to Z: -0.38 -0.35 -0.23 -0.20 -0.16 -0.15 -0.15 -0.07 4.95 4.98 5.05 5.10 5.17 5.24 5.38 5.52
0.4 of the way from Γ to Z: -0.37 -0.35 -0.23 -0.21 -0.18 -0.16 -0.16 -0.09 4.91 4.92 5.00 5.06 5.18 5.27 5.47 5.51
0.5 of the way from Γ to Z: -0.36 -0.34 -0.24 -0.23 -0.20 -0.17 -0.16 -0.11 4.86 4.86 4.95 5.01 5.20 5.30 5.50 5.51
0.6 of the way from Γ to Z: -0.36 -0.34 -0.25 -0.24 -0.21 -0.18 -0.17 -0.12 4.82 4.83 4.90 4.96 5.22 5.32 5.48 5.51
0.7 of the way from Γ to Z: -0.37 -0.34 -0.27 -0.26 -0.22 -0.18 -0.18 -0.14 4.78 4.80 4.86 4.91 5.24 5.33 5.47 5.50
0.8 of the way from Γ to Z: -0.37 -0.34 -0.28 -0.28 -0.21 -0.19 -0.18 -0.15 4.77 4.79 4.83 4.86 5.26 5.32 5.46 5.48
0.9 of the way from Γ to Z: -0.36 -0.35 -0.30 -0.29 -0.21 -0.19 -0.19 -0.17 4.76 4.78 4.81 4.82 5.28 5.31 5.45 5.46
0.1 of the way from Z to D: -0.35 -0.35 -0.30 -0.30 -0.20 -0.20 -0.18 -0.18 4.78 4.78 4.80 4.80 5.30 5.30 5.45 5.45
0.2 of the way from Z to D: -0.35 -0.35 -0.30 -0.30 -0.19 -0.19 -0.18 -0.18 4.78 4.78 4.80 4.80 5.30 5.30 5.45 5.45
0.3 of the way from Z to D: -0.35 -0.35 -0.31 -0.31 -0.19 -0.19 -0.18 -0.18 4.78 4.78 4.80 4.80 5.30 5.30 5.45 5.45
0.4 of the way from Z to D: -0.35 -0.35 -0.31 -0.31 -0.19 -0.19 -0.18 -0.18 4.78 4.78 4.80 4.80 5.30 5.30 5.45 5.45
0.5 of the way from Z to D: -0.35 -0.35 -0.32 -0.32 -0.19 -0.19 -0.17 -0.17 4.78 4.78 4.80 4.80 5.30 5.30 5.45 5.45
0.6 of the way from Z to D: -0.35 -0.35 -0.32 -0.32 -0.19 -0.19 -0.17 -0.17 4.78 4.78 4.80 4.80 5.30 5.30 5.44 5.44
0.7 of the way from Z to D: -0.35 -0.35 -0.33 -0.33 -0.18 -0.18 -0.17 -0.17 4.78 4.78 4.81 4.81 5.30 5.30 5.44 5.44
0.8 of the way from Z to D: -0.35 -0.35 -0.34 -0.34 -0.18 -0.18 -0.17 -0.17 4.78 4.78 4.81 4.81 5.30 5.30 5.44 5.44
0.9 of the way from Z to D: -0.35 -0.35 -0.34 -0.34 -0.18 -0.18 -0.16 -0.16 4.78 4.78 4.81 4.81 5.30 5.30 5.44 5.44
0.1 of the way from D to B: -0.37 -0.37 -0.32 -0.32 -0.19 -0.19 -0.16 -0.16 4.77 4.77 4.82 4.82 5.30 5.30 5.44 5.44
0.2 of the way from D to B: -0.39 -0.39 -0.30 -0.30 -0.19 -0.19 -0.14 -0.14 4.78 4.78 4.86 4.86 5.29 5.29 5.46 5.46
0.3 of the way from D to B: -0.39 -0.39 -0.28 -0.28 -0.19 -0.19 -0.13 -0.13 4.79 4.79 4.89 4.89 5.28 5.28 5.49 5.49
0.4 of the way from D to B: -0.40 -0.40 -0.28 -0.28 -0.18 -0.18 -0.12 -0.12 4.82 4.82 4.94 4.94 5.26 5.26 5.52 5.52
0.5 of the way from D to B: -0.40 -0.40 -0.28 -0.28 -0.17 -0.17 -0.10 -0.10 4.86 4.86 4.98 4.98 5.25 5.25 5.54 5.54
0.6 of the way from D to B: -0.41 -0.41 -0.29 -0.29 -0.16 -0.16 -0.09 -0.09 4.91 4.91 5.02 5.02 5.23 5.23 5.55 5.55
0.7 of the way from D to B: -0.42 -0.42 -0.29 -0.29 -0.15 -0.15 -0.07 -0.07 4.97 4.97 5.06 5.06 5.21 5.21 5.55 5.55
0.8 of the way from D to B: -0.42 -0.42 -0.30 -0.30 -0.14 -0.14 -0.06 -0.06 5.02 5.02 5.09 5.09 5.20 5.20 5.54 5.54
0.9 of the way from D to B: -0.42 -0.42 -0.30 -0.30 -0.14 -0.14 -0.05 -0.05 5.06 5.06 5.11 5.11 5.19 5.19 5.54 5.54
0.1 of the way from B to Γ: -0.42 -0.40 -0.32 -0.29 -0.14 -0.14 -0.05 -0.04 5.07 5.08 5.12 5.12 5.18 5.19 5.48 5.54
0.2 of the way from B to Γ: -0.42 -0.36 -0.33 -0.28 -0.14 -0.14 -0.06 -0.03 5.07 5.08 5.12 5.12 5.18 5.19 5.43 5.54
0.3 of the way from B to Γ: -0.41 -0.33 -0.32 -0.27 -0.14 -0.13 -0.07 -0.02 5.06 5.08 5.12 5.12 5.17 5.19 5.38 5.54
0.4 of the way from B to Γ: -0.41 -0.34 -0.29 -0.26 -0.14 -0.13 -0.08 -0.02 5.06 5.08 5.12 5.13 5.16 5.19 5.34 5.53
0.5 of the way from B to Γ: -0.41 -0.35 -0.26 -0.24 -0.15 -0.13 -0.09 -0.01 5.06 5.09 5.13 5.13 5.16 5.19 5.30 5.52
0.6 of the way from B to Γ: -0.40 -0.35 -0.25 -0.22 -0.15 -0.13 -0.10 -0.01 5.06 5.09 5.13 5.13 5.15 5.19 5.27 5.51
0.7 of the way from B to Γ: -0.40 -0.35 -0.24 -0.20 -0.15 -0.13 -0.11 0.00 5.05 5.09 5.13 5.14 5.15 5.18 5.24 5.50
0.8 of the way from B to Γ: -0.40 -0.36 -0.23 -0.18 -0.15 -0.13 -0.12 0.00 5.05 5.10 5.13 5.14 5.15 5.18 5.22 5.50
0.9 of the way from B to Γ: -0.40 -0.36 -0.22 -0.17 -0.15 -0.13 -0.12 0.00 5.05 5.10 5.13 5.14 5.15 5.17 5.21 5.49
0.1 of the way from Γ to A: -0.39 -0.36 -0.22 -0.17 -0.15 -0.15 -0.11 0.00 5.05 5.10 5.12 5.15 5.15 5.17 5.22 5.49
0.2 of the way from Γ to A: -0.39 -0.36 -0.22 -0.21 -0.17 -0.15 -0.10 -0.01 5.05 5.10 5.10 5.13 5.17 5.18 5.28 5.50
0.3 of the way from Γ to A: -0.40 -0.34 -0.27 -0.21 -0.17 -0.15 -0.10 -0.03 5.06 5.08 5.10 5.12 5.17 5.18 5.36 5.51
0.4 of the way from Γ to A: -0.41 -0.32 -0.32 -0.20 -0.18 -0.16 -0.11 -0.04 5.05 5.06 5.09 5.11 5.18 5.19 5.45 5.52
0.5 of the way from Γ to A: -0.41 -0.35 -0.30 -0.20 -0.18 -0.17 -0.13 -0.05 5.04 5.04 5.09 5.10 5.18 5.19 5.51 5.52
0.6 of the way from Γ to A: -0.41 -0.37 -0.28 -0.21 -0.20 -0.17 -0.14 -0.07 5.03 5.03 5.09 5.10 5.18 5.19 5.51 5.52
0.7 of the way from Γ to A: -0.41 -0.37 -0.27 -0.23 -0.22 -0.17 -0.15 -0.08 5.01 5.01 5.09 5.10 5.18 5.19 5.51 5.51
0.8 of the way from Γ to A: -0.41 -0.37 -0.28 -0.26 -0.22 -0.18 -0.14 -0.10 5.01 5.01 5.09 5.10 5.18 5.18 5.51 5.51
0.9 of the way from Γ to A: -0.40 -0.36 -0.29 -0.29 -0.21 -0.19 -0.13 -0.11 5.00 5.00 5.09 5.10 5.18 5.18 5.51 5.51
0.1 of the way from A to E: -0.38 -0.38 -0.30 -0.30 -0.20 -0.20 -0.12 -0.12 5.00 5.00 5.09 5.09 5.17 5.17 5.51 5.51
0.2 of the way from A to E: -0.38 -0.38 -0.30 -0.30 -0.20 -0.20 -0.13 -0.13 4.98 4.98 5.08 5.08 5.14 5.14 5.51 5.51
0.3 of the way from A to E: -0.39 -0.39 -0.30 -0.30 -0.20 -0.20 -0.14 -0.14 4.94 4.94 5.06 5.06 5.12 5.12 5.51 5.51
0.4 of the way from A to E: -0.39 -0.39 -0.30 -0.30 -0.21 -0.21 -0.15 -0.15 4.89 4.89 5.03 5.03 5.12 5.12 5.49 5.49
0.5 of the way from A to E: -0.40 -0.40 -0.30 -0.30 -0.21 -0.21 -0.15 -0.15 4.84 4.84 4.98 4.98 5.13 5.13 5.46 5.46
0.6 of the way from A to E: -0.39 -0.39 -0.31 -0.31 -0.21 -0.21 -0.16 -0.16 4.79 4.79 4.93 4.93 5.15 5.15 5.42 5.42
0.7 of the way from A to E: -0.38 -0.38 -0.31 -0.31 -0.21 -0.21 -0.17 -0.17 4.75 4.75 4.88 4.88 5.17 5.17 5.37 5.37
0.8 of the way from A to E: -0.37 -0.37 -0.31 -0.31 -0.21 -0.21 -0.18 -0.18 4.72 4.72 4.85 4.85 5.20 5.20 5.33 5.33
0.9 of the way from A to E: -0.36 -0.36 -0.31 -0.31 -0.21 -0.21 -0.19 -0.19 4.70 4.70 4.83 4.83 5.22 5.22 5.29 5.29
0.1 of the way from E to Z: -0.36 -0.36 -0.31 -0.31 -0.22 -0.22 -0.20 -0.20 4.70 4.70 4.82 4.82 5.25 5.25 5.26 5.26
0.2 of the way from E to Z: -0.38 -0.38 -0.30 -0.30 -0.23 -0.23 -0.19 -0.19 4.70 4.70 4.82 4.82 5.25 5.25 5.28 5.28
0.3 of the way from E to Z: -0.39 -0.39 -0.29 -0.29 -0.24 -0.24 -0.19 -0.19 4.70 4.70 4.82 4.82 5.26 5.26 5.29 5.29
0.4 of the way from E to Z: -0.39 -0.39 -0.30 -0.30 -0.24 -0.24 -0.19 -0.19 4.71 4.71 4.82 4.82 5.27 5.27 5.32 5.32
0.5 of the way from E to Z: -0.38 -0.38 -0.31 -0.31 -0.23 -0.23 -0.19 -0.19 4.72 4.72 4.82 4.82 5.28 5.28 5.35 5.35
0.6 of the way from E to Z: -0.37 -0.37 -0.32 -0.32 -0.22 -0.22 -0.19 -0.19 4.73 4.73 4.82 4.82 5.28 5.28 5.38 5.38
0.7 of the way from E to Z: -0.36 -0.36 -0.31 -0.31 -0.21 -0.21 -0.19 -0.19 4.75 4.75 4.82 4.82 5.29 5.29 5.41 5.41
0.8 of the way from E to Z: -0.36 -0.36 -0.30 -0.30 -0.20 -0.20 -0.19 -0.19 4.76 4.76 4.81 4.81 5.29 5.29 5.43 5.43
0.9 of the way from E to Z: -0.35 -0.35 -0.30 -0.30 -0.20 -0.20 -0.18 -0.18 4.77 4.77 4.80 4.80 5.30 5.30 5.45 5.45
0.1 of the way from Z to C_2: -0.36 -0.36 -0.30 -0.30 -0.20 -0.20 -0.19 -0.19 4.77 4.77 4.80 4.80 5.30 5.30 5.45 5.45
0.2 of the way from Z to C_2: -0.36 -0.36 -0.30 -0.30 -0.20 -0.20 -0.19 -0.19 4.76 4.76 4.81 4.81 5.30 5.30 5.43 5.43
0.3 of the way from Z to C_2: -0.36 -0.36 -0.31 -0.31 -0.21 -0.21 -0.20 -0.20 4.74 4.74 4.81 4.81 5.29 5.29 5.41 5.41
0.4 of the way from Z to C_2: -0.37 -0.37 -0.31 -0.31 -0.22 -0.22 -0.20 -0.20 4.73 4.73 4.82 4.82 5.29 5.29 5.38 5.38
0.5 of the way from Z to C_2: -0.37 -0.37 -0.32 -0.32 -0.23 -0.23 -0.20 -0.20 4.72 4.72 4.82 4.82 5.27 5.27 5.36 5.36
0.6 of the way from Z to C_2: -0.37 -0.37 -0.31 -0.31 -0.23 -0.23 -0.20 -0.20 4.71 4.71 4.82 4.82 5.26 5.26 5.34 5.34
0.7 of the way from Z to C_2: -0.37 -0.37 -0.30 -0.30 -0.24 -0.24 -0.20 -0.20 4.70 4.70 4.82 4.82 5.25 5.25 5.32 5.32
0.8 of the way from Z to C_2: -0.36 -0.36 -0.29 -0.29 -0.24 -0.24 -0.20 -0.20 4.70 4.70 4.81 4.81 5.23 5.23 5.31 5.31
0.9 of the way from Z to C_2: -0.36 -0.36 -0.29 -0.29 -0.24 -0.24 -0.20 -0.20 4.70 4.70 4.81 4.81 5.22 5.22 5.30 5.30
0.1 of the way from C_2 to Y_2: -0.37 -0.35 -0.30 -0.28 -0.26 -0.22 -0.20 -0.18 4.70 4.71 4.81 4.82 5.20 5.25 5.27 5.34
0.2 of the way from C_2 to Y_2: -0.41 -0.35 -0.29 -0.27 -0.27 -0.21 -0.20 -0.17 4.71 4.73 4.83 4.85 5.17 5.23 5.29 5.39
0.3 of the way from C_2 to Y_2: -0.45 -0.35 -0.29 -0.27 -0.26 -0.21 -0.20 -0.16 4.74 4.76 4.86 4.88 5.16 5.20 5.33 5.43
0.4 of the way from C_2 to Y_2: -0.48 -0.34 -0.29 -0.26 -0.25 -0.21 -0.19 -0.14 4.78 4.81 4.91 4.93 5.14 5.17 5.38 5.47
0.5 of the way from C_2 to Y_2: -0.49 -0.34 -0.29 -0.25 -0.24 -0.21 -0.20 -0.12 4.82 4.86 4.95 4.98 5.12 5.15 5.42 5.51
0.6 of the way from C_2 to Y_2: -0.48 -0.33 -0.28 -0.24 -0.24 -0.21 -0.20 -0.11 4.87 4.92 5.00 5.02 5.12 5.13 5.46 5.52
0.7 of the way from C_2 to Y_2: -0.45 -0.33 -0.28 -0.24 -0.24 -0.21 -0.20 -0.09 4.92 4.97 5.04 5.05 5.12 5.14 5.49 5.53
0.8 of the way from C_2 to Y_2: -0.41 -0.32 -0.27 -0.25 -0.24 -0.21 -0.19 -0.08 4.97 5.02 5.04 5.07 5.12 5.18 5.50 5.52
0.9 of the way from C_2 to Y_2: -0.38 -0.32 -0.27 -0.26 -0.24 -0.21 -0.19 -0.07 5.00 5.02 5.06 5.06 5.14 5.21 5.50 5.52
0.1 of the way from Y_2 to Γ: -0.37 -0.32 -0.29 -0.24 -0.23 -0.21 -0.18 -0.06 5.01 5.03 5.05 5.08 5.15 5.22 5.49 5.51
0.2 of the way from Y_2 to Γ: -0.37 -0.32 -0.31 -0.23 -0.22 -0.21 -0.17 -0.06 5.00 5.04 5.05 5.09 5.16 5.21 5.49 5.50
0.3 of the way from Y_2 to Γ: -0.38 -0.33 -0.32 -0.23 -0.22 -0.18 -0.17 -0.05 5.00 5.05 5.05 5.09 5.17 5.21 5.50 5.50
0.4 of the way from Y_2 to Γ: -0.39 -0.33 -0.32 -0.23 -0.20 -0.17 -0.15 -0.05 5.01 5.05 5.06 5.10 5.19 5.20 5.50 5.50
0.5 of the way from Y_2 to Γ: -0.40 -0.32 -0.32 -0.23 -0.18 -0.17 -0.13 -0.04 5.03 5.06 5.07 5.11 5.19 5.19 5.50 5.51
0.6 of the way from Y_2 to Γ: -0.40 -0.33 -0.30 -0.22 -0.17 -0.17 -0.12 -0.03 5.04 5.07 5.08 5.11 5.19 5.20 5.48 5.52
0.7 of the way from Y_2 to Γ: -0.39 -0.35 -0.27 -0.21 -0.17 -0.15 -0.10 -0.02 5.05 5.08 5.10 5.12 5.18 5.19 5.38 5.50
0.8 of the way from Y_2 to Γ: -0.39 -0.36 -0.24 -0.19 -0.17 -0.15 -0.10 -0.01 5.05 5.09 5.12 5.12 5.17 5.19 5.29 5.50
0.9 of the way from Y_2 to Γ: -0.39 -0.36 -0.22 -0.17 -0.15 -0.15 -0.11 0.00 5.05 5.10 5.12 5.14 5.16 5.18 5.23 5.49
The density of states per eV and atom, smeared by 0.1 eV, against the energy in eV from the valence top. An orbital's share counts only what lies in the atoms' spheres. Energies with no states are left out. Columns: total, K s, K d, Br p, Br d, Lu s, Lu d, Lu f.
-3.8: 0.07 0.00 0.00 0.00 0.00 0.00 0.00 0.06
-3.6: 4.36 0.00 0.00 0.07 0.00 0.00 0.00 4.21
-3.4: 6.96 0.00 0.00 0.09 0.00 0.01 0.00 6.76
-3.2: 0.91 0.00 0.00 0.27 0.00 0.04 0.01 0.30
-3.0: 0.72 0.00 0.00 0.30 0.00 0.05 0.01 0.05
-2.8: 0.25 0.00 0.00 0.11 0.00 0.01 0.00 0.01
-2.6: 0.58 0.00 0.00 0.27 0.00 0.00 0.02 0.01
-2.4: 1.21 0.00 0.00 0.59 0.00 0.00 0.06 0.01
-2.2: 1.22 0.00 0.00 0.60 0.00 0.00 0.07 0.01
-2.0: 1.15 0.00 0.00 0.57 0.00 0.00 0.06 0.01
-1.8: 1.20 0.00 0.00 0.61 0.00 0.01 0.05 0.01
-1.6: 1.42 0.00 0.00 0.74 0.00 0.01 0.07 0.02
-1.4: 1.37 0.00 0.00 0.73 0.00 0.00 0.06 0.02
-1.2: 1.31 0.01 0.00 0.72 0.00 0.00 0.03 0.02
-1.0: 1.78 0.00 0.00 1.00 0.00 0.00 0.03 0.02
-0.8: 1.65 0.00 0.00 0.95 0.00 0.00 0.03 0.02
-0.6: 1.65 0.00 0.00 0.98 0.00 0.00 0.02 0.02
-0.4: 1.66 0.00 0.00 1.01 0.00 0.00 0.01 0.02
-0.2: 1.73 0.00 0.01 1.08 0.00 0.00 0.01 0.02
0.0: 0.40 0.00 0.00 0.25 0.00 0.00 0.00 0.00
0.2: 0.01 0.00 0.00 0.00 0.00 0.00 0.00 0.00
4.6: 0.11 0.00 0.00 0.01 0.01 0.00 0.05 0.00
4.8: 0.65 0.00 0.00 0.04 0.03 0.00 0.33 0.00
5.0: 0.83 0.01 0.00 0.05 0.04 0.00 0.43 0.00
5.2: 0.84 0.01 0.00 0.05 0.03 0.00 0.44 0.00
5.4: 0.68 0.01 0.00 0.03 0.02 0.00 0.38 0.00
5.6: 1.07 0.01 0.00 0.05 0.03 0.01 0.61 0.00
5.8: 0.85 0.01 0.00 0.05 0.02 0.01 0.50 0.00
6.0: 0.15 0.01 0.00 0.01 0.00 0.00 0.05 0.00
6.2: 0.13 0.02 0.00 0.01 0.00 0.01 0.02 0.00
6.4: 0.17 0.02 0.00 0.01 0.00 0.00 0.04 0.00
6.6: 0.44 0.03 0.01 0.02 0.01 0.01 0.13 0.00
6.8: 0.70 0.03 0.01 0.04 0.03 0.01 0.25 0.00
7.0: 0.94 0.03 0.02 0.06 0.05 0.01 0.36 0.00
7.2: 1.08 0.03 0.03 0.07 0.06 0.03 0.37 0.00
7.4: 0.96 0.04 0.05 0.07 0.05 0.04 0.21 0.00
7.6: 0.92 0.04 0.05 0.07 0.05 0.05 0.16 0.00
7.8: 0.94 0.05 0.06 0.07 0.05 0.07 0.11 0.00
8.0: 0.96 0.05 0.07 0.07 0.06 0.06 0.10 0.00
8.2: 0.91 0.04 0.08 0.07 0.05 0.05 0.09 0.00
8.4: 0.88 0.04 0.09 0.07 0.05 0.04 0.07 0.00
8.6: 0.82 0.04 0.10 0.07 0.05 0.03 0.07 0.00
8.8: 0.79 0.04 0.11 0.06 0.04 0.02 0.06 0.00
9.0: 0.88 0.04 0.15 0.07 0.05 0.02 0.06 0.01
9.2: 0.99 0.04 0.19 0.07 0.06 0.02 0.06 0.01
9.4: 1.03 0.04 0.21 0.08 0.06 0.03 0.05 0.01
9.6: 0.96 0.04 0.21 0.07 0.06 0.02 0.04 0.01
9.8: 1.15 0.04 0.28 0.09 0.07 0.02 0.05 0.01

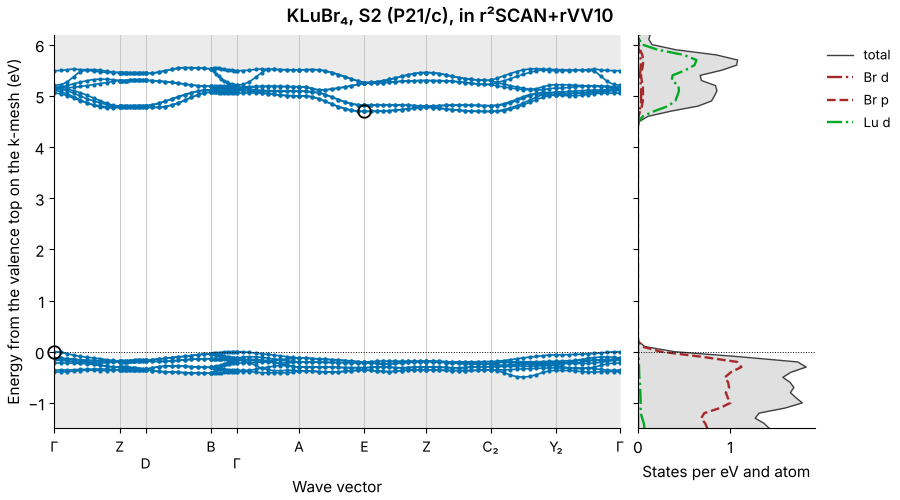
Bands and density of states of S2, in its cell of 24 atoms. The gap is 4.70 eV and indirect. The valence top lies at Γ with most weight on Br p, and the conduction bottom at E with most on Lu d. Dots are calculated levels and lines join them in order of energy; only 16 bands round the valence top were kept, and any others lie in the grey areas. Rings mark the band edges.

S201, an ordered state, has 24 atoms in the cell that was calculated.
Relaxed:
P21/c; a 9.772, b 6.852, c 13.784, α 90.0, β 116.7, γ 90.0
K 4e 0.643 0.771 0.628
Lu 4e 0.862 0.263 0.975
Br 4e 0.858 0.921 0.871
Br 4e 0.694 0.330 0.577
Br 4e 0.037 0.075 0.381
Br 4e 0.378 0.945 0.679
K has 6 Br at 3.19–3.55 Å; Lu has 6 Br at 2.66–2.89 Å.
By those neighbours, the K polyhedra share corners and edges with one another and form sheets; the Lu polyhedra share edges with one another and form chains. All the bonds between cations and anions together form a three-dimensional network.
Volume 34.36 Å³/atom. Energy +22.4 meV/atom above DFT's lowest, where the learned potential had +19.6 above its own lowest of these.
On the final k-mesh, 4×3×2, the largest force is 0.038 eV/Å.
The gap is 4.72 eV, and the smallest direct one 4.74 eV.
The valence top lies at Y_2, and is 97% Br p. Its inverse masses along x, y and z are 0.21, 0.18 and 0.56 per electron mass.
The conduction bottom lies at E, and is 80% Lu d, 10% Br p and 7% Br d, 2-fold degenerate or nearly so. Its inverse masses along x, y and z, as a mean over those bands, are 0.32, 0.50 and 0.05 per electron mass.
The relaxation and the bands in r²SCAN+rVV10 took 31.85 CPU core-hours.
In our DFT code, on that code's own k-mesh, r²SCAN without rVV10 gives a gap of 4.75 eV and the hybrid with 33.6% exact exchange 7.18 eV. That share is 1/ε∞, with ε∞ = 2.98 from r²SCAN's linear response for this state. Adding the shift gives 7.15 eV.
The r²SCAN and hybrid runs together took 1.6 CPU core-hours.

S286, an ordered state, has 12 atoms in the cell that was calculated.
Relaxed:
P-1; a 7.245, b 7.395, c 7.709, α 92.3, β 91.5, γ 96.7
K 2i 0.791 0.521 0.194
Lu 2i 0.251 0.023 0.345
Br 2i 0.874 0.192 0.927
Br 2i 0.436 0.159 0.657
Br 2i 0.377 0.312 0.171
Br 2i 0.038 0.773 0.553
K has 7 Br at 3.21–3.59 Å; Lu has 6 Br at 2.65–2.84 Å.
By those neighbours, the K polyhedra share edges with one another and form sheets; the Lu polyhedra share edges with one another and form chains. All the bonds between cations and anions together form a three-dimensional network.
Volume 34.14 Å³/atom. Energy +24.6 meV/atom above DFT's lowest, where the learned potential had +22.3 above its own lowest of these.
On the final k-mesh, 3×3×3, the largest force is 0.014 eV/Å.
The gap is 4.80 eV, and the smallest direct one 4.85 eV.
The valence top lies at Y, and is 96% Br p. Its inverse masses along x, y and z are 0.17, 0.49 and 0.09 per electron mass.
The conduction bottom lies at 0.75 of the way from Γ to V_2, and is 78% Lu d, 9% Br p and 7% Br d. Its inverse masses along x, y and z are 0.61, 0.41 and -0.08 per electron mass.
The relaxation and the bands in r²SCAN+rVV10 took 4.16 CPU core-hours.
In our DFT code, on that code's own k-mesh, r²SCAN without rVV10 gives a gap of 4.82 eV and the hybrid with 33.4% exact exchange 7.24 eV. That share is 1/ε∞, with ε∞ = 2.99 from r²SCAN's linear response for this state. Adding the shift gives 7.21 eV.
The r²SCAN and hybrid runs together took 0.57 CPU core-hours.

S3, an ordered state, has 48 atoms in the cell that was calculated.
Its relaxation, from the learned potential's structure, with the volume in Å³/atom, the pressure in GPa, the largest force in eV/Å and the energy in meV/atom above the last step's:
33.307 +0.32 0.104 +0.62
33.974 +0.05 0.100 +1.11
33.287 +0.01 0.009 0.00
Relaxed:
P-1; a 6.729, b 13.778, c 17.330, α 96.0, β 90.0, γ 90.0
K 2i 0.743 0.402 0.429
K 2i 0.019 0.652 0.936
K 2i 0.519 0.848 0.064
K 2i 0.758 0.903 0.429
Lu 2i 0.367 0.611 0.317
Lu 2i 0.372 0.853 0.815
Lu 2i 0.872 0.647 0.185
Lu 2i 0.133 0.111 0.317
Br 2i 0.204 0.532 0.175
Br 2i 0.039 0.745 0.768
Br 2i 0.538 0.755 0.233
Br 2i 0.305 0.498 0.732
Br 2i 0.216 0.472 0.397
Br 2i 0.512 0.712 0.895
Br 2i 0.012 0.788 0.105
Br 2i 0.543 0.693 0.445
Br 2i 0.044 0.808 0.555
Br 2i 0.722 0.553 0.056
Br 2i 0.537 0.773 0.674
Br 2i 0.036 0.727 0.326
Br 2i 0.805 0.002 0.267
Br 2i 0.705 0.968 0.826
Br 2i 0.285 0.972 0.396
Br 2i 0.778 0.053 0.056
K has 7 Br at 3.26–3.73 Å; Lu has 6 Br at 2.65–2.84 Å.
By those neighbours, the K polyhedra share corners and edges with one another and form sheets; the Lu polyhedra share edges with one another and form chains. All the bonds between cations and anions together form a three-dimensional network.

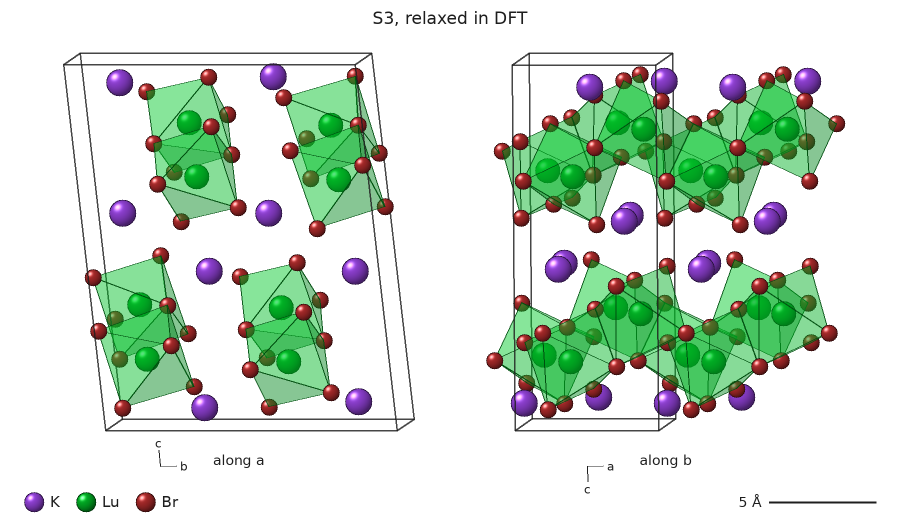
S3, relaxed in DFT, seen along a (left) and along b (right), with its conventional cell outlined. Polyhedra are drawn round Lu, and the bonds of K are left out.

Volume 33.29 Å³/atom. Energy +1.0 meV/atom above DFT's lowest, where the learned potential had +0.3 above its own lowest of these.
On the final k-mesh, 2×1×1, the largest force is 0.033 eV/Å.
The gap is 4.69 eV, and the smallest direct one 4.81 eV.
The valence top lies at k = (0.000, 0.000, 0.000) in the calculated cell's axes, and is 95% Br p. Its inverse masses along x, y and z are 0.43, 0.65 and -0.12 per electron mass.
The conduction bottom lies at k = (0.500, 0.000, 0.000) in the calculated cell's axes, and is 80% Lu d, 9% Br p and 7% Br d, 2-fold degenerate or nearly so. Its inverse masses along x, y and z, as a mean over those bands, are 0.58, 0.13 and 0.03 per electron mass.
The relaxation and the bands in r²SCAN+rVV10 took 2002 s on 60 CPU cores (AMD EPYC), not counting earlier runs of it.
In our DFT code, on that code's own k-mesh, r²SCAN without rVV10 gives a gap of 4.76 eV and the hybrid with 32.6% exact exchange 7.12 eV. That share is 1/ε∞, with ε∞ = 3.07 from r²SCAN's linear response for S5, since this one's own ε∞ wasn't calculated. Adding the shift gives 7.05 eV.
The density of states per eV and atom, smeared by 0.1 eV, against the energy in eV from the valence top. An orbital's share counts only what lies in the atoms' spheres. Energies with no states are left out. Columns: total, K s, K d, Br p, Br d, Lu s, Lu d, Lu f.
-3.8: 0.09 0.00 0.00 0.00 0.00 0.00 0.00 0.09
-3.6: 4.68 0.00 0.00 0.06 0.00 0.00 0.00 4.54
-3.4: 6.63 0.00 0.00 0.09 0.00 0.01 0.00 6.43
-3.2: 0.85 0.00 0.00 0.25 0.00 0.04 0.01 0.29
-3.0: 0.71 0.00 0.00 0.30 0.00 0.05 0.01 0.04
-2.8: 0.25 0.00 0.00 0.11 0.00 0.01 0.00 0.01
-2.6: 0.52 0.00 0.00 0.25 0.00 0.00 0.02 0.01
-2.4: 1.03 0.00 0.00 0.50 0.00 0.00 0.05 0.01
-2.2: 1.26 0.00 0.00 0.62 0.00 0.01 0.06 0.01
-2.0: 1.30 0.00 0.00 0.65 0.00 0.00 0.07 0.01
-1.8: 1.23 0.00 0.00 0.63 0.00 0.00 0.06 0.01
-1.6: 1.60 0.00 0.00 0.83 0.00 0.01 0.08 0.02
-1.4: 1.45 0.01 0.00 0.77 0.00 0.00 0.06 0.02
-1.2: 1.28 0.01 0.00 0.70 0.00 0.00 0.03 0.02
-1.0: 1.51 0.00 0.00 0.84 0.00 0.00 0.03 0.02
-0.8: 1.84 0.00 0.00 1.06 0.00 0.00 0.03 0.02
-0.6: 1.54 0.00 0.00 0.92 0.00 0.00 0.02 0.02
-0.4: 1.70 0.00 0.00 1.04 0.00 0.00 0.01 0.02
-0.2: 1.65 0.00 0.01 1.03 0.00 0.00 0.01 0.02
0.0: 0.44 0.00 0.00 0.28 0.00 0.00 0.00 0.01
0.2: 0.02 0.00 0.00 0.01 0.00 0.00 0.00 0.00
4.6: 0.23 0.00 0.00 0.01 0.01 0.00 0.11 0.00
4.8: 0.60 0.00 0.00 0.04 0.03 0.00 0.30 0.00
5.0: 0.73 0.01 0.00 0.04 0.03 0.00 0.38 0.00
5.2: 0.93 0.02 0.00 0.06 0.03 0.01 0.47 0.00
5.4: 0.76 0.01 0.00 0.04 0.03 0.00 0.41 0.00
5.6: 0.91 0.01 0.00 0.05 0.03 0.01 0.54 0.00
5.8: 0.85 0.00 0.00 0.04 0.02 0.01 0.52 0.00
6.0: 0.09 0.00 0.00 0.01 0.00 0.00 0.06 0.00
6.2: 0.09 0.01 0.00 0.01 0.00 0.00 0.01 0.00
6.4: 0.19 0.02 0.00 0.01 0.00 0.00 0.04 0.00
6.6: 0.48 0.03 0.01 0.02 0.02 0.00 0.16 0.00
6.8: 0.71 0.04 0.02 0.04 0.03 0.01 0.22 0.00
7.0: 1.14 0.05 0.03 0.08 0.05 0.02 0.35 0.00
7.2: 0.94 0.02 0.03 0.07 0.05 0.01 0.35 0.00
7.4: 1.06 0.03 0.05 0.07 0.06 0.04 0.27 0.00
7.6: 0.71 0.03 0.04 0.06 0.04 0.05 0.12 0.00
7.8: 1.16 0.06 0.08 0.09 0.06 0.09 0.12 0.00
8.0: 0.90 0.04 0.07 0.07 0.05 0.06 0.09 0.00

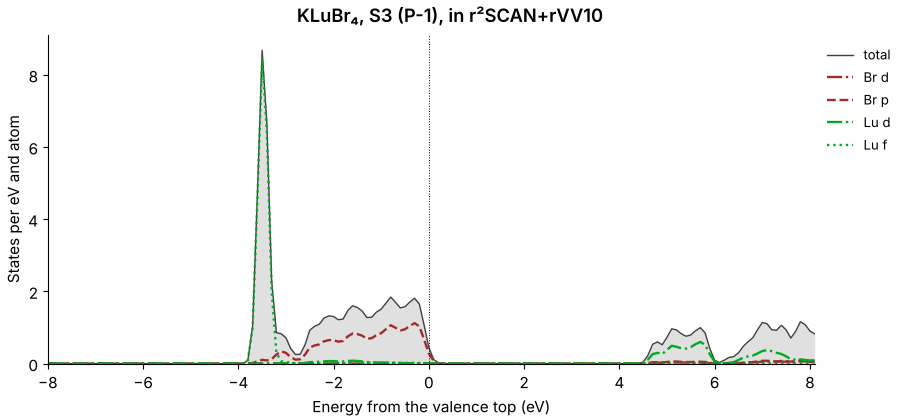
Density of states of S3, smeared by 0.1 eV. The gap on the k-mesh is 4.69 eV. The valence top has most weight on Br p, and the conduction bottom on Lu d. No bands along a path were calculated for this cell of 48 atoms.

S338, an ordered state, has 12 atoms in the cell that was calculated.
Relaxed:
P-1; a 6.675, b 7.188, c 9.690, α 109.7, β 95.1, γ 90.0
K 2i 0.348 0.889 0.200
Lu 2i 0.737 0.516 0.375
Br 2i 0.068 0.289 0.341
Br 2i 0.524 0.289 0.130
Br 2i 0.584 0.256 0.512
Br 2i 0.144 0.229 0.745
K has 7 Br at 3.21–3.53 Å; Lu has 6 Br at 2.64–2.86 Å.
By those neighbours, the K polyhedra share corners and edges with one another and form sheets; the Lu polyhedra share edges with one another and form chains. All the bonds between cations and anions together form a three-dimensional network.
Volume 36.30 Å³/atom. Energy +27.5 meV/atom above DFT's lowest, where the learned potential had +23.9 above its own lowest of these.
On the final k-mesh, 4×4×3, the largest force is 0.010 eV/Å.
The gap is 4.72 eV, and the smallest direct one 4.82 eV.
The valence top lies at Z, and is 97% Br p. Its inverse masses along x, y and z are -0.06, -0.41 and 0.05 per electron mass.
The conduction bottom lies at k = (0.500, 0.250, 0.000) in the calculated cell's axes, and is 78% Lu d, 10% Br p and 8% Br d. Its inverse masses along x, y and z are 0.99, 0.17 and 0.20 per electron mass.
The relaxation and the bands in r²SCAN+rVV10 took 7.35 CPU core-hours.
In our DFT code, on that code's own k-mesh, r²SCAN without rVV10 gives a gap of 4.77 eV and the hybrid with 35.3% exact exchange 7.33 eV. That share is 1/ε∞, with ε∞ = 2.83 from r²SCAN's linear response for this state. Adding the shift gives 7.27 eV.
The r²SCAN and hybrid runs together took 2.18 CPU core-hours.

S39, an ordered state, has 48 atoms in the cell that was calculated.
Its relaxation, from the learned potential's structure, with the volume in Å³/atom, the pressure in GPa, the largest force in eV/Å and the energy in meV/atom above the last step's:
33.792 +0.29 0.114 +0.66
33.120 +0.56 0.124 +1.15
33.715 +0.01 0.013 0.00
Relaxed:
P1; a 10.939, b 12.640, c 13.685, α 66.5, β 89.0, γ 70.3
K 0.099 0.388 0.915
K 0.372 0.716 0.463
K 0.079 0.792 0.684
K 0.456 0.056 0.185
K 0.552 0.931 0.898
K 0.929 0.194 0.397
K 0.636 0.269 0.619
K 0.909 0.599 0.168
Lu 0.699 0.898 0.557
Lu 0.202 0.901 0.061
Lu 0.805 0.087 0.021
Lu 0.807 0.562 0.537
Lu 0.200 0.423 0.546
Lu 0.697 0.427 0.036
Lu 0.311 0.561 0.046
Lu 0.308 0.087 0.525
Br 0.857 0.656 0.681
Br 0.721 0.647 0.943
Br 0.896 0.938 0.450
Br 0.540 0.490 0.178
Br 0.678 0.191 0.154
Br 0.999 0.635 0.417
Br 0.075 0.643 0.927
Br 0.763 0.965 0.706
Br 0.617 0.513 0.647
Br 0.982 0.992 0.908
Br 0.640 0.805 0.416
Br 0.738 0.886 0.120
Br 0.836 0.316 0.911
Br 0.763 0.466 0.403
Br 0.413 0.804 0.209
Br 0.008 0.350 0.666
Br 0.368 0.181 0.667
Br 0.270 0.102 0.962
Br 0.390 0.472 0.435
Br 0.025 0.996 0.174
Br 0.171 0.672 0.171
Br 0.525 0.129 0.426
Br 0.595 0.183 0.873
Br 0.244 0.520 0.679
Br 0.110 0.048 0.633
Br 0.467 0.499 0.904
Br 0.151 0.329 0.402
Br 0.287 0.341 0.139
Br 0.329 0.797 0.928
Br 0.245 0.020 0.377
Br 0.933 0.345 0.155
Br 0.482 0.856 0.656
K has 6 to 8 Br at 3.11–3.82 Å (uncounted ones from 3.92); Lu has 6 Br at 2.65–2.84 Å.
By those neighbours, the K polyhedra share corners, edges and faces with one another and form sheets; the Lu polyhedra share edges with one another and form chains. All the bonds between cations and anions together form a three-dimensional network.

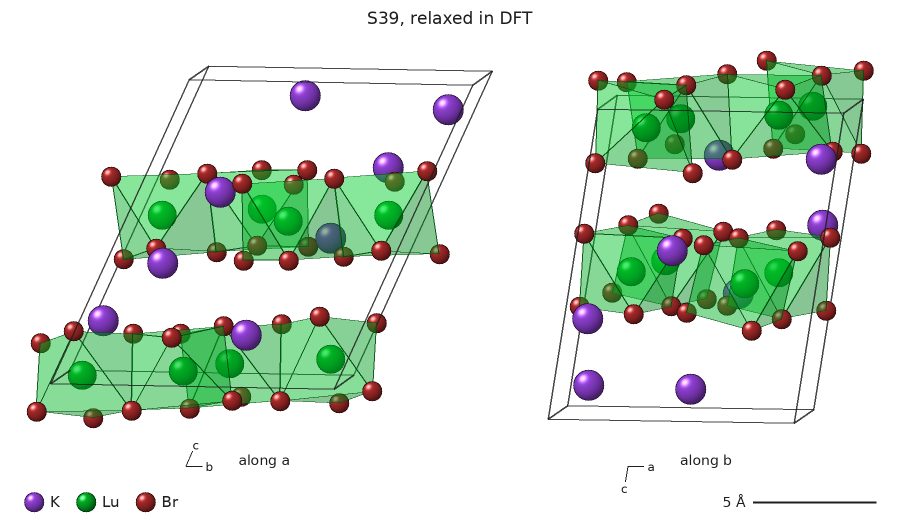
S39, relaxed in DFT, seen along a (left) and along b (right), with its conventional cell outlined. Polyhedra are drawn round Lu, and the bonds of K are left out.

Volume 33.72 Å³/atom. Energy +13.3 meV/atom above DFT's lowest, where the learned potential had +12.6 above its own lowest of these.
On the final k-mesh, 3×2×2, the largest force is 0.011 eV/Å.
The gap is 4.48 eV, and the smallest direct one 4.51 eV.
The valence top lies at k = (0.000, 0.500, 0.000) in the calculated cell's axes, and is 96% Br p. Its inverse masses along x, y and z are 0.66, 0.17 and 0.17 per electron mass.
The conduction bottom lies at k = (0.000, 0.000, 0.500) in the calculated cell's axes, and is 80% Lu d, 10% Br p and 7% Br d. Its inverse masses along x, y and z are 0.16, 0.65 and 0.01 per electron mass.
The relaxation and the bands in r²SCAN+rVV10 took 80.58 CPU core-hours.
In our DFT code, on that code's own k-mesh, r²SCAN without rVV10 gives a gap of 4.49 eV and the hybrid with 33.0% exact exchange 6.88 eV. That share is 1/ε∞, with ε∞ = 3.03 from r²SCAN's linear response for this state. Adding the shift gives 6.86 eV.
The r²SCAN and hybrid runs together took 37.98 CPU core-hours.
The density of states per eV and atom, smeared by 0.1 eV, against the energy in eV from the valence top. An orbital's share counts only what lies in the atoms' spheres. Energies with no states are left out. Columns: total, Br p, Lu d, Lu f.
-4.0: 0.03 0.00 0.00 0.02
-3.8: 1.78 0.02 0.00 1.73
-3.6: 5.30 0.06 0.00 5.18
-3.4: 4.48 0.10 0.00 4.24
-3.2: 0.85 0.26 0.01 0.27
-3.0: 0.57 0.24 0.01 0.03
-2.8: 0.36 0.16 0.01 0.01
-2.6: 0.59 0.28 0.02 0.01
-2.4: 1.24 0.60 0.06 0.01
-2.2: 1.44 0.70 0.07 0.01
-2.0: 1.20 0.60 0.06 0.01
-1.8: 1.32 0.68 0.07 0.01
-1.6: 1.42 0.74 0.07 0.01
-1.4: 1.39 0.75 0.05 0.02
-1.2: 1.56 0.86 0.04 0.02
-1.0: 1.57 0.89 0.03 0.02
-0.8: 1.70 0.99 0.02 0.02
-0.6: 1.57 0.94 0.02 0.02
-0.4: 1.50 0.92 0.01 0.02
-0.2: 1.26 0.79 0.01 0.01
0.0: 0.52 0.33 0.00 0.00
0.2: 0.02 0.01 0.00 0.00
4.4: 0.13 0.01 0.06 0.00
4.6: 0.49 0.03 0.24 0.00
4.8: 0.69 0.04 0.35 0.00
5.0: 0.65 0.04 0.34 0.00
5.2: 0.62 0.04 0.33 0.00
5.4: 0.79 0.04 0.43 0.00
5.6: 0.94 0.05 0.53 0.00
5.8: 0.75 0.04 0.39 0.00
6.0: 0.32 0.02 0.13 0.00

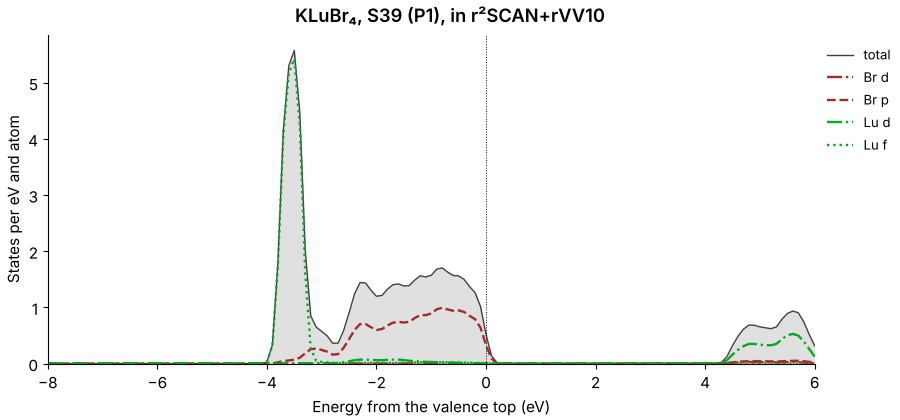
Density of states of S39, smeared by 0.1 eV. The gap on the k-mesh is 4.48 eV. The valence top has most weight on Br p, and the conduction bottom on Lu d. No bands along a path were calculated for this cell of 48 atoms.

S4, an ordered state, has 48 atoms in the cell that was calculated.
Its relaxation, from the learned potential's structure, with the volume in Å³/atom, the pressure in GPa, the largest force in eV/Å and the energy in meV/atom above the last step's:
33.385 +0.31 0.101 +0.60
34.056 +0.07 0.097 +1.06
33.353 +0.02 0.011 0.00
Relaxed:
P-1; a 6.720, b 14.264, c 17.247, α 83.5, β 89.0, γ 77.1
K 2i 0.633 0.478 0.677
K 2i 0.006 0.229 0.176
K 2i 0.215 0.280 0.816
K 2i 0.601 0.033 0.316
Lu 2i 0.368 0.264 0.565
Lu 2i 0.734 0.018 0.066
Lu 2i 0.892 0.227 0.432
Lu 2i 0.759 0.481 0.933
Br 2i 0.653 0.371 0.516
Br 2i 0.019 0.124 0.018
Br 2i 0.613 0.119 0.483
Br 2i 0.139 0.373 0.985
Br 2i 0.165 0.408 0.642
Br 2i 0.517 0.158 0.144
Br 2i 0.098 0.091 0.349
Br 2i 0.685 0.342 0.853
Br 2i 0.627 0.405 0.077
Br 2i 0.085 0.151 0.576
Br 2i 0.067 0.074 0.806
Br 2i 0.171 0.341 0.422
Br 2i 0.674 0.313 0.305
Br 2i 0.541 0.097 0.922
Br 2i 0.103 0.437 0.197
Br 2i 0.557 0.172 0.695
K has 7 or 8 Br at 3.24–3.88 Å; Lu has 6 Br at 2.65–2.84 Å.
By those neighbours, the K polyhedra share corners and edges with one another and form sheets; the Lu polyhedra share edges with one another and form chains. All the bonds between cations and anions together form a three-dimensional network.

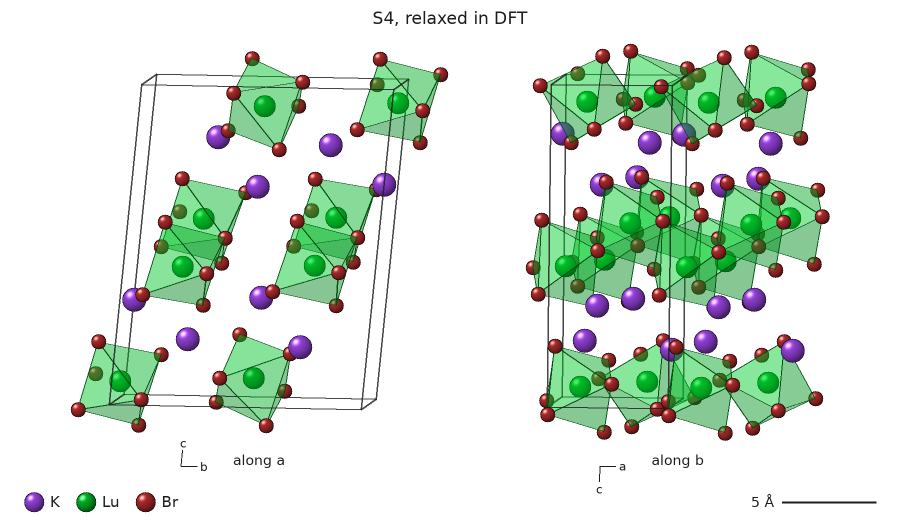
S4, relaxed in DFT, seen along a (left) and along b (right), with its conventional cell outlined. Polyhedra are drawn round Lu, and the bonds of K are left out.

Volume 33.35 Å³/atom. Energy +0.5 meV/atom above DFT's lowest, where the learned potential had +0.5 above its own lowest of these.
On the final k-mesh, 4×2×2, the largest force is 0.011 eV/Å.
The gap is 4.65 eV, and the smallest direct one 4.76 eV.
The valence top lies at k = (0.000, 0.000, 0.000) in the calculated cell's axes, and is 95% Br p. Its inverse masses along x, y and z are 1.07, 0.44 and 0.29 per electron mass.
The conduction bottom lies at k = (0.500, 0.000, 0.000) in the calculated cell's axes, and is 80% Lu d, 10% Br p and 7% Br d. Its inverse masses along x, y and z are 0.59, 0.13 and 0.02 per electron mass.
The relaxation and the bands in r²SCAN+rVV10 took 3602 s on 60 CPU cores (Intel(R) Xeon(R) Processor), not counting earlier runs of it.
In our DFT code, on that code's own k-mesh, r²SCAN without rVV10 gives a gap of 4.71 eV and the hybrid with 32.6% exact exchange 7.08 eV. That share is 1/ε∞, with ε∞ = 3.07 from r²SCAN's linear response for S5, since this one's own ε∞ wasn't calculated. Adding the shift gives 7.01 eV.
The density of states per eV and atom, smeared by 0.1 eV, against the energy in eV from the valence top. An orbital's share counts only what lies in the atoms' spheres. Energies with no states are left out. Columns: total, Br p, Br d, Lu s, Lu d, Lu f.
-3.8: 0.19 0.00 0.00 0.00 0.00 0.18
-3.6: 5.32 0.07 0.00 0.00 0.00 5.16
-3.4: 5.95 0.08 0.00 0.01 0.00 5.76
-3.2: 0.90 0.27 0.00 0.05 0.01 0.28
-3.0: 0.70 0.29 0.00 0.05 0.01 0.04
-2.8: 0.26 0.11 0.00 0.01 0.00 0.01
-2.6: 0.57 0.27 0.00 0.00 0.02 0.01
-2.4: 1.21 0.58 0.00 0.00 0.06 0.01
-2.2: 1.27 0.63 0.00 0.00 0.07 0.01
-2.0: 1.14 0.57 0.00 0.00 0.06 0.01
-1.8: 1.27 0.65 0.00 0.01 0.06 0.01
-1.6: 1.46 0.76 0.00 0.00 0.07 0.02
-1.4: 1.33 0.71 0.00 0.00 0.05 0.02
-1.2: 1.41 0.77 0.00 0.00 0.03 0.02
-1.0: 1.66 0.94 0.00 0.00 0.03 0.02
-0.8: 1.74 1.00 0.00 0.00 0.03 0.02
-0.6: 1.69 1.01 0.00 0.00 0.02 0.02
-0.4: 1.72 1.05 0.00 0.00 0.01 0.02
-0.2: 1.46 0.91 0.00 0.00 0.01 0.02
0.0: 0.39 0.25 0.00 0.00 0.00 0.00
0.2: 0.01 0.01 0.00 0.00 0.00 0.00
4.6: 0.18 0.01 0.01 0.00 0.09 0.00
4.8: 0.74 0.05 0.03 0.00 0.37 0.00
5.0: 0.81 0.05 0.03 0.00 0.42 0.00
5.2: 0.76 0.05 0.03 0.00 0.40 0.00
5.4: 0.66 0.03 0.02 0.00 0.37 0.00
5.6: 1.09 0.06 0.03 0.01 0.63 0.00
5.8: 0.78 0.04 0.02 0.01 0.46 0.00
6.0: 0.17 0.01 0.00 0.01 0.05 0.00
6.2: 0.12 0.01 0.00 0.01 0.01 0.00
6.4: 0.18 0.01 0.00 0.00 0.04 0.00
6.6: 0.47 0.03 0.02 0.01 0.15 0.00
6.8: 0.73 0.04 0.03 0.01 0.25 0.00
7.0: 0.96 0.06 0.05 0.02 0.34 0.00
7.2: 1.05 0.07 0.06 0.03 0.34 0.00
7.4: 0.98 0.07 0.05 0.05 0.22 0.00

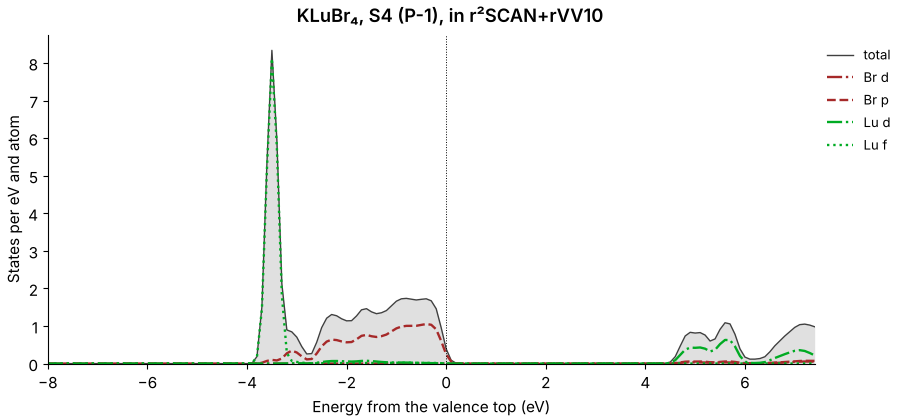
Density of states of S4, smeared by 0.1 eV. The gap on the k-mesh is 4.65 eV. The valence top has most weight on Br p, and the conduction bottom on Lu d. No bands along a path were calculated for this cell of 48 atoms.

S49, an ordered state, has 48 atoms in the cell that was calculated.
Relaxed:
P1; a 9.702, b 12.890, c 13.606, α 97.7, β 98.9, γ 102.8
K 0.510 0.904 0.128
K 0.904 0.444 0.384
K 0.101 0.636 0.144
K 0.494 0.179 0.404
K 0.522 0.918 0.623
K 0.887 0.414 0.855
K 0.120 0.667 0.673
K 0.482 0.165 0.908
Lu 0.389 0.552 0.382
Lu 0.886 0.051 0.380
Lu 0.117 0.029 0.151
Lu 0.619 0.531 0.148
Lu 0.392 0.553 0.880
Lu 0.885 0.043 0.882
Lu 0.118 0.038 0.649
Lu 0.617 0.530 0.650
Br 0.467 0.672 0.236
Br 0.624 0.955 0.409
Br 0.151 0.436 0.255
Br 0.980 0.175 0.066
Br 0.149 0.159 0.335
Br 0.353 0.422 0.022
Br 0.234 0.886 0.238
Br 0.254 0.691 0.465
Br 0.857 0.646 0.275
Br 0.024 0.906 0.466
Br 0.541 0.410 0.293
Br 0.379 0.127 0.123
Br 0.855 0.922 0.196
Br 0.754 0.391 0.065
Br 0.769 0.194 0.292
Br 0.652 0.663 0.008
Br 0.475 0.676 0.737
Br 0.632 0.946 0.922
Br 0.155 0.443 0.747
Br 0.973 0.178 0.567
Br 0.139 0.166 0.834
Br 0.357 0.418 0.521
Br 0.263 0.914 0.749
Br 0.257 0.697 0.955
Br 0.854 0.638 0.782
Br 0.030 0.903 0.964
Br 0.534 0.407 0.793
Br 0.371 0.136 0.610
Br 0.864 0.915 0.698
Br 0.751 0.385 0.575
Br 0.740 0.167 0.782
Br 0.656 0.660 0.507
K has 5 to 8 Br at 3.14–3.87 Å (uncounted ones from 3.78); Lu has 6 Br at 2.66–2.84 Å.
By those neighbours, the K polyhedra share corners, edges and faces with one another and form sheets; the Lu polyhedra share edges with one another and form chains. All the bonds between cations and anions together form a three-dimensional network.
Volume 33.63 Å³/atom. Energy +13.8 meV/atom above DFT's lowest, where the learned potential had +13.5 above its own lowest of these.
On the final k-mesh, 3×2×2, the largest force is 0.023 eV/Å.
The gap is 4.52 eV, and the smallest direct one 4.55 eV.
The valence top lies at k = (0.000, 0.500, 0.500) in the calculated cell's axes, and is 97% Br p. Its inverse masses along x, y and z are -0.28, 0.07 and 0.18 per electron mass.
The conduction bottom lies at k = (0.333, 0.000, 0.000) in the calculated cell's axes, and is 80% Lu d, 10% Br p and 7% Br d. Its inverse masses along x, y and z are 0.05, 0.04 and 0.81 per electron mass.
The relaxation and the bands in r²SCAN+rVV10 took 79.78 CPU core-hours.
In our DFT code, on that code's own k-mesh, r²SCAN without rVV10 gives a gap of 4.54 eV and the hybrid with 32.6% exact exchange 6.90 eV. That share is 1/ε∞, with ε∞ = 3.07 from r²SCAN's linear response for S5, since this one's own ε∞ wasn't calculated. Adding the shift gives 6.88 eV.
The r²SCAN and hybrid runs together took 14.67 CPU core-hours.

S5, an ordered state, has 12 atoms in the cell that was calculated.
Its relaxation, from the learned potential's structure, with the volume in Å³/atom, the pressure in GPa, the largest force in eV/Å and the energy in meV/atom above the last step's:
33.156 +0.33 0.105 +0.61
33.823 +0.08 0.103 +1.03
33.164 +0.01 0.005 0.00
Relaxed:
P-1; a 6.731, b 7.532, c 9.237, α 98.8, β 103.4, γ 114.5
K 2i 0.732 0.378 0.134
Lu 2i 0.341 0.105 0.630
Br 2i 0.576 0.883 0.654
Br 2i 0.942 0.727 0.465
Br 2i 0.700 0.467 0.792
Br 2i 0.773 0.951 0.117
K has 7 Br at 3.27–3.71 Å; Lu has 6 Br at 2.66–2.84 Å.
By those neighbours, the K polyhedra share corners and edges with one another and form sheets; the Lu polyhedra share edges with one another and form chains. All the bonds between cations and anions together form a three-dimensional network.

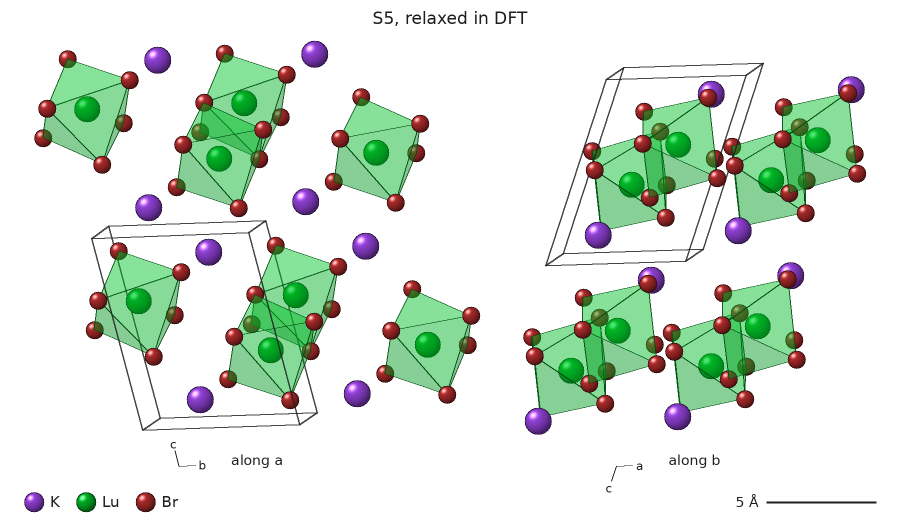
S5, relaxed in DFT, seen along a (left) and along b (right), with its conventional cell outlined. Polyhedra are drawn round Lu, and the bonds of K are left out.

Volume 33.16 Å³/atom. Energy 0.0 meV/atom above DFT's lowest, where the learned potential had +0.6 above its own lowest of these.
On the final k-mesh, 4×4×3, the largest force is 0.007 eV/Å.
The gap is 4.65 eV, and the smallest direct one 4.79 eV.
The valence top lies at Γ, and is 96% Br p. Its inverse masses along x, y and z are 1.02, 0.63 and 0.26 per electron mass.
The conduction bottom lies at k = (0.500, -0.250, 0.333) in the calculated cell's axes, and is 80% Lu d, 9% Br p and 7% Br d. Its inverse masses along x, y and z are 0.84, 0.30 and 0.10 per electron mass.
The relaxation and the bands in r²SCAN+rVV10 took 8.45 CPU core-hours.
In our DFT code, on that code's own k-mesh, r²SCAN without rVV10 gives a gap of 4.68 eV and the hybrid with 32.6% exact exchange 7.04 eV. That share is 1/ε∞, with ε∞ = 3.07 from r²SCAN's linear response for this state. Adding the shift gives 7.02 eV.
The r²SCAN and hybrid runs together took 1.49 CPU core-hours.
The bands nearest the valence top, in eV from it:
Γ: -0.27 -0.21 -0.14 0.00 4.98 5.02 5.15 5.23
X: -0.41 -0.41 -0.19 -0.12 4.78 4.82 5.27 5.33
Y: -0.37 -0.35 -0.13 -0.04 5.00 5.00 5.14 5.54
Z: -0.39 -0.35 -0.32 -0.08 5.06 5.06 5.17 5.51
R: -0.51 -0.39 -0.20 -0.18 4.69 4.70 5.22 5.28
T: -0.40 -0.37 -0.30 -0.21 4.97 5.05 5.13 5.56
U: -0.42 -0.38 -0.27 -0.25 4.66 4.75 5.27 5.38
V: -0.31 -0.28 -0.16 -0.09 4.70 4.73 5.26 5.35
0.25 of the way from Γ to X: -0.37 -0.23 -0.14 -0.03 4.92 5.05 5.07 5.39
0.5 of the way from Γ to X: -0.43 -0.28 -0.14 -0.08 4.82 4.97 5.12 5.50
0.75 of the way from Γ to X: -0.43 -0.35 -0.16 -0.13 4.77 4.87 5.20 5.41
0.25 of the way from Y to Γ: -0.38 -0.31 -0.13 -0.04 5.00 5.00 5.14 5.53
0.5 of the way from Y to Γ: -0.40 -0.28 -0.13 -0.03 5.00 5.01 5.14 5.51
0.75 of the way from Y to Γ: -0.31 -0.25 -0.13 -0.01 4.99 5.02 5.15 5.32
0.25 of the way from Γ to Z: -0.34 -0.24 -0.15 -0.03 4.97 5.04 5.16 5.38
0.5 of the way from Γ to Z: -0.39 -0.28 -0.21 -0.06 4.99 5.08 5.17 5.50
0.75 of the way from Γ to Z: -0.39 -0.34 -0.28 -0.07 5.01 5.08 5.17 5.51
0.25 of the way from R to Γ: -0.49 -0.37 -0.26 -0.11 4.70 4.79 5.18 5.35
0.5 of the way from R to Γ: -0.46 -0.32 -0.24 -0.07 4.79 4.93 5.13 5.43
0.75 of the way from R to Γ: -0.35 -0.26 -0.15 -0.05 4.92 5.02 5.11 5.37
0.25 of the way from Γ to T: -0.33 -0.28 -0.15 -0.02 4.97 5.03 5.16 5.38
0.5 of the way from Γ to T: -0.43 -0.36 -0.20 -0.07 4.96 5.05 5.16 5.50
0.75 of the way from Γ to T: -0.45 -0.40 -0.23 -0.17 4.96 5.06 5.14 5.53
0.25 of the way from U to Γ: -0.43 -0.30 -0.27 -0.23 4.69 4.82 5.24 5.41
0.5 of the way from U to Γ: -0.35 -0.29 -0.19 -0.17 4.79 4.95 5.16 5.47
0.75 of the way from U to Γ: -0.30 -0.25 -0.14 -0.07 4.93 5.04 5.11 5.39
0.25 of the way from Γ to V: -0.45 -0.23 -0.15 -0.04 4.92 5.02 5.08 5.49
0.5 of the way from Γ to V: -0.44 -0.26 -0.16 -0.09 4.79 4.90 5.11 5.53
0.75 of the way from Γ to V: -0.41 -0.27 -0.15 -0.10 4.71 4.79 5.18 5.44
The density of states per eV and atom, smeared by 0.1 eV, against the energy in eV from the valence top. An orbital's share counts only what lies in the atoms' spheres. Energies with no states are left out. Columns: total, Br p, Lu s, Lu d, Lu f.
-3.8: 0.10 0.00 0.00 0.00 0.10
-3.6: 5.19 0.07 0.00 0.00 5.04
-3.4: 6.14 0.07 0.01 0.00 5.97
-3.2: 0.77 0.25 0.04 0.01 0.19
-3.0: 0.74 0.31 0.05 0.01 0.04
-2.8: 0.27 0.12 0.02 0.00 0.01
-2.6: 0.50 0.24 0.00 0.02 0.01
-2.4: 1.18 0.57 0.00 0.06 0.01
-2.2: 1.32 0.65 0.00 0.07 0.01
-2.0: 1.10 0.55 0.00 0.06 0.01
-1.8: 1.32 0.67 0.01 0.06 0.01
-1.6: 1.41 0.74 0.01 0.07 0.01
-1.4: 1.39 0.74 0.00 0.06 0.02
-1.2: 1.40 0.76 0.00 0.04 0.02
-1.0: 1.70 0.96 0.00 0.03 0.02
-0.8: 1.74 1.01 0.00 0.03 0.02
-0.6: 1.80 1.07 0.00 0.02 0.02
-0.4: 1.65 1.01 0.00 0.01 0.02
-0.2: 1.41 0.88 0.00 0.01 0.02
0.0: 0.41 0.26 0.00 0.00 0.00
0.2: 0.01 0.01 0.00 0.00 0.00
4.6: 0.19 0.01 0.00 0.10 0.00
4.8: 0.75 0.05 0.00 0.38 0.00
5.0: 0.81 0.05 0.00 0.42 0.00
5.2: 0.73 0.05 0.00 0.38 0.00
5.4: 0.59 0.03 0.00 0.33 0.00
5.6: 1.12 0.06 0.01 0.65 0.00
5.8: 0.83 0.05 0.01 0.47 0.00
6.0: 0.16 0.01 0.01 0.05 0.00

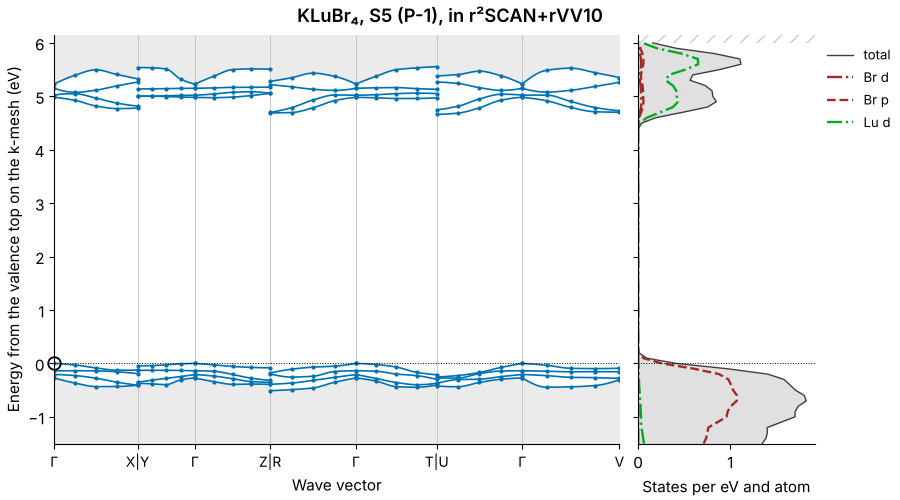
Bands and density of states of S5, in its cell of 12 atoms. The gap is 4.65 eV and indirect. The valence top lies at Γ with most weight on Br p, and the conduction bottom at k = (0.50, -0.25, 0.33) in the calculated cell's axes with most on Lu d. Dots are calculated levels and lines join them in order of energy; only 8 bands round the valence top were kept, and any others lie in the grey areas. A ring marks the valence top. The density of states is known only up to 6.0 eV, and is hatched above.

S6, an ordered state, has 24 atoms in the cell that was calculated.
Its relaxation, from the learned potential's structure, with the volume in Å³/atom, the pressure in GPa, the largest force in eV/Å and the energy in meV/atom above the last step's:
34.034 +0.30 0.110 +0.74
33.357 +0.55 0.113 +1.04
33.868 +0.01 0.003 0.00
Relaxed:
P21/c; a 6.847, b 14.086, c 9.028, α 90.0, β 111.0, γ 90.0
K 4e 0.233 0.773 0.814
Lu 4e 0.716 0.570 0.920
Br 4e 0.537 0.387 0.907
Br 4e 0.420 0.606 0.643
Br 4e 0.985 0.493 0.788
Br 4e 0.137 0.246 0.535
K has 7 Br at 3.26–3.42 Å; Lu has 6 Br at 2.64–2.84 Å.
By those neighbours, the K polyhedra share faces with one another and form chains; the Lu polyhedra share edges with one another and form chains. All the bonds between cations and anions together form a three-dimensional network.

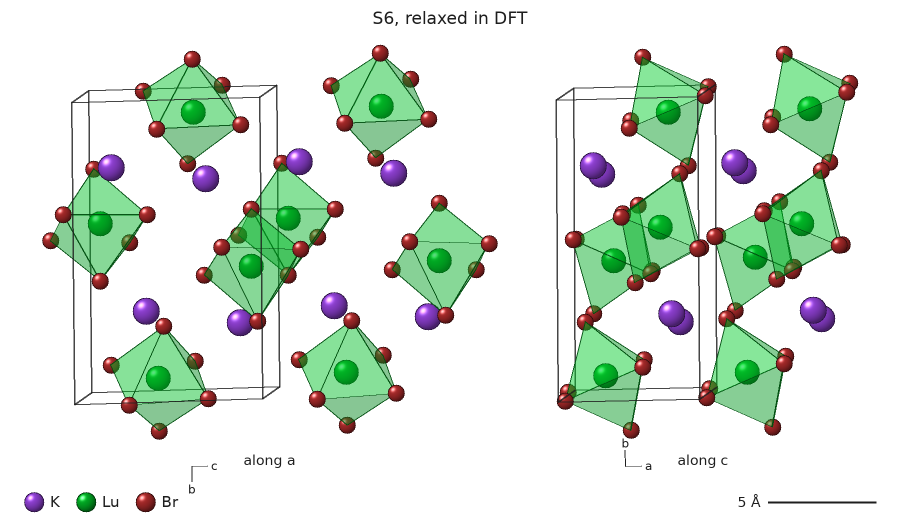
S6, relaxed in DFT, seen along a (left) and along c (right), with its conventional cell outlined. Polyhedra are drawn round Lu, and the bonds of K are left out.

Volume 33.87 Å³/atom. Energy +1.6 meV/atom above DFT's lowest, where the learned potential had +2.8 above its own lowest of these.
On the final k-mesh, 4×3×2, the largest force is 0.004 eV/Å.
The gap is 4.63 eV, and the smallest direct one 4.67 eV.
The valence top lies at B, and is 97% Br p, 2-fold degenerate or nearly so. Its inverse masses along x, y and z, as a mean over those bands, are 0.19, 0.44 and 0.36 per electron mass.
The conduction bottom lies at Y_2, and is 78% Lu d, 10% Br p and 8% Br d. Its inverse masses along x, y and z are 1.03, 0.22 and 0.56 per electron mass.
The relaxation and the bands in r²SCAN+rVV10 took 23.1 CPU core-hours.
In our DFT code, on that code's own k-mesh, r²SCAN without rVV10 gives a gap of 4.74 eV and the hybrid with 32.6% exact exchange 7.10 eV. That share is 1/ε∞, with ε∞ = 3.07 from r²SCAN's linear response for S5, since this one's own ε∞ wasn't calculated. Adding the shift gives 6.98 eV.
The bands nearest the valence top, in eV from it:
Γ: -0.39 -0.38 -0.25 -0.23 -0.23 -0.11 -0.05 -0.05 5.08 5.10 5.12 5.15 5.16 5.20 5.39 5.39
Z: -0.39 -0.39 -0.27 -0.27 -0.15 -0.15 -0.09 -0.09 5.10 5.10 5.14 5.14 5.17 5.17 5.46 5.46
D: -0.33 -0.33 -0.30 -0.30 -0.06 -0.06 -0.05 -0.05 5.08 5.08 5.13 5.13 5.20 5.20 5.47 5.47
B: -0.38 -0.38 -0.28 -0.28 -0.13 -0.13 0.01 0.01 5.07 5.07 5.15 5.15 5.21 5.21 5.47 5.47
A: -0.35 -0.35 -0.27 -0.27 -0.15 -0.15 -0.03 -0.03 4.79 4.79 4.86 4.86 5.33 5.33 5.45 5.45
E: -0.38 -0.38 -0.26 -0.26 -0.09 -0.09 -0.09 -0.09 4.81 4.81 4.84 4.84 5.38 5.38 5.40 5.40
C_2: -0.37 -0.37 -0.27 -0.27 -0.10 -0.10 -0.10 -0.10 4.68 4.68 4.86 4.86 5.32 5.32 5.38 5.38
Y_2: -0.42 -0.37 -0.37 -0.18 -0.17 -0.14 -0.05 -0.03 4.64 4.76 4.78 4.89 5.27 5.31 5.40 5.46
0.5 of the way from Γ to Z: -0.39 -0.38 -0.28 -0.24 -0.19 -0.11 -0.08 -0.07 5.08 5.10 5.13 5.15 5.15 5.19 5.41 5.50
0.5 of the way from Z to D: -0.37 -0.37 -0.27 -0.27 -0.09 -0.09 -0.07 -0.07 5.10 5.10 5.14 5.14 5.19 5.19 5.47 5.47
0.5 of the way from D to B: -0.37 -0.37 -0.28 -0.28 -0.11 -0.11 -0.01 -0.01 5.07 5.07 5.14 5.14 5.20 5.20 5.47 5.47
0.5 of the way from B to Γ: -0.39 -0.36 -0.35 -0.24 -0.19 -0.09 -0.04 -0.02 5.07 5.11 5.11 5.16 5.17 5.22 5.42 5.51
0.5 of the way from Γ to A: -0.35 -0.35 -0.30 -0.26 -0.20 -0.14 -0.07 -0.03 4.88 4.93 4.93 5.06 5.20 5.29 5.52 5.53
0.5 of the way from A to E: -0.37 -0.37 -0.27 -0.27 -0.13 -0.13 -0.05 -0.05 4.80 4.80 4.86 4.86 5.35 5.35 5.43 5.43
0.5 of the way from E to Z: -0.34 -0.34 -0.30 -0.30 -0.12 -0.12 -0.07 -0.07 4.92 4.92 4.97 4.97 5.25 5.25 5.52 5.52
0.5 of the way from Z to C_2: -0.35 -0.35 -0.27 -0.27 -0.14 -0.14 -0.10 -0.10 4.87 4.87 4.97 4.97 5.24 5.24 5.50 5.50
0.5 of the way from C_2 to Y_2: -0.40 -0.38 -0.33 -0.21 -0.15 -0.13 -0.06 -0.05 4.65 4.72 4.82 4.88 5.29 5.31 5.38 5.43
0.5 of the way from Y_2 to Γ: -0.38 -0.35 -0.30 -0.21 -0.20 -0.19 -0.06 -0.04 4.84 4.90 4.92 5.02 5.18 5.30 5.45 5.55
The density of states per eV and atom, smeared by 0.1 eV, against the energy in eV from the valence top. An orbital's share counts only what lies in the atoms' spheres. Energies with no states are left out. Columns: total, K s, K d, Br p, Br d, Lu s, Lu d, Lu f.
-3.8: 0.04 0.00 0.00 0.00 0.00 0.00 0.00 0.04
-3.6: 3.68 0.00 0.00 0.05 0.00 0.00 0.00 3.58
-3.4: 7.57 0.00 0.00 0.08 0.00 0.00 0.00 7.40
-3.2: 0.79 0.00 0.00 0.19 0.00 0.03 0.01 0.36
-3.0: 0.85 0.00 0.00 0.36 0.00 0.06 0.01 0.04
-2.8: 0.35 0.00 0.00 0.15 0.00 0.02 0.00 0.02
-2.6: 0.29 0.00 0.00 0.14 0.00 0.00 0.01 0.00
-2.4: 1.09 0.00 0.00 0.53 0.00 0.00 0.05 0.01
-2.2: 1.41 0.01 0.00 0.69 0.00 0.00 0.07 0.01
-2.0: 1.19 0.01 0.00 0.59 0.00 0.00 0.06 0.01
-1.8: 1.16 0.01 0.00 0.59 0.00 0.01 0.06 0.01
-1.6: 1.36 0.00 0.00 0.71 0.00 0.00 0.07 0.02
-1.4: 1.41 0.00 0.00 0.75 0.00 0.01 0.06 0.02
-1.2: 1.33 0.00 0.00 0.73 0.00 0.00 0.04 0.02
-1.0: 1.74 0.00 0.00 0.98 0.00 0.00 0.03 0.03
-0.8: 1.60 0.00 0.00 0.91 0.00 0.00 0.03 0.02
-0.6: 1.63 0.00 0.00 0.95 0.00 0.00 0.02 0.02
-0.4: 1.78 0.00 0.01 1.07 0.00 0.00 0.02 0.02
-0.2: 1.44 0.00 0.00 0.88 0.00 0.00 0.01 0.01
0.0: 0.87 0.00 0.00 0.54 0.00 0.00 0.00 0.01
0.2: 0.04 0.00 0.00 0.02 0.00 0.00 0.00 0.00
4.6: 0.08 0.00 0.00 0.00 0.00 0.00 0.04 0.00
4.8: 0.57 0.00 0.00 0.04 0.02 0.00 0.28 0.00
5.0: 0.79 0.00 0.00 0.05 0.03 0.00 0.41 0.00
5.2: 0.82 0.01 0.00 0.06 0.03 0.00 0.44 0.00
5.4: 0.81 0.01 0.00 0.05 0.03 0.01 0.45 0.00
5.6: 1.05 0.01 0.01 0.05 0.03 0.01 0.62 0.00
5.8: 0.86 0.01 0.00 0.05 0.02 0.01 0.51 0.00
6.0: 0.14 0.01 0.00 0.01 0.00 0.01 0.05 0.00
6.2: 0.07 0.01 0.00 0.01 0.00 0.00 0.01 0.00
6.4: 0.20 0.02 0.00 0.02 0.00 0.01 0.03 0.00
6.6: 0.39 0.02 0.01 0.02 0.01 0.01 0.13 0.00
6.8: 0.71 0.03 0.01 0.04 0.03 0.01 0.28 0.00
7.0: 0.85 0.02 0.01 0.05 0.04 0.01 0.34 0.00
7.2: 0.91 0.02 0.02 0.06 0.05 0.02 0.37 0.00
7.4: 0.76 0.02 0.02 0.06 0.04 0.03 0.27 0.00
7.6: 0.79 0.04 0.04 0.06 0.05 0.06 0.12 0.00
7.8: 1.11 0.06 0.07 0.08 0.07 0.10 0.10 0.00
8.0: 0.97 0.04 0.08 0.07 0.06 0.07 0.10 0.00
8.2: 0.85 0.04 0.07 0.06 0.05 0.04 0.08 0.00
8.4: 0.92 0.05 0.09 0.07 0.05 0.03 0.08 0.01
8.6: 0.89 0.05 0.11 0.07 0.05 0.03 0.07 0.00
8.8: 0.87 0.05 0.12 0.07 0.05 0.02 0.06 0.00

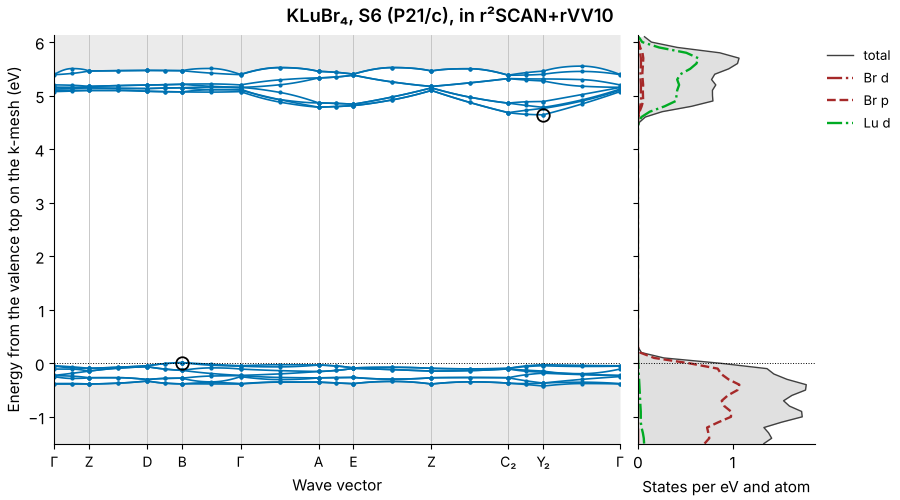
Bands and density of states of S6, in its cell of 24 atoms. The gap is 4.63 eV and indirect. The valence top lies at B with most weight on Br p, and the conduction bottom at Y₂ with most on Lu d. Dots are calculated levels and lines join them in order of energy; only 16 bands round the valence top were kept, and any others lie in the grey areas. Rings mark the band edges.

S67, an ordered state, has 24 atoms in the cell that was calculated.
Relaxed:
P2/m; a 13.664, b 4.091, c 14.066, α 90.0, β 90.7, γ 90.0
K 2n 0.440 0.500 0.131
K 2n 0.021 0.500 0.640
Lu 2m 0.308 0.000 0.396
Lu 2m 0.190 0.000 0.883
Br 2m 0.477 0.000 0.303
Br 2m 0.008 0.000 0.813
Br 2n 0.235 0.500 0.276
Br 2n 0.244 0.500 0.758
Br 2m 0.380 0.000 0.952
Br 2m 0.129 0.000 0.483
Br 2n 0.149 0.500 0.009
Br 2n 0.365 0.500 0.514
K has 7 or 8 Br at 3.19–3.69 Å; Lu has 6 Br at 2.67–2.83 Å.
By those neighbours, the K polyhedra share corners, edges and faces with one another and form sheets; the Lu polyhedra share edges with one another and form chains. All the bonds between cations and anions together form a three-dimensional network.
Volume 32.76 Å³/atom. Energy +13.4 meV/atom above DFT's lowest, where the learned potential had +14.5 above its own lowest of these.
On the final k-mesh, 6×2×2, the largest force is 0.008 eV/Å.
The gap is 3.97 eV, and the smallest direct one 3.98 eV.
The valence top lies at A, and is 96% Br p. Its inverse masses along x, y and z are 0.26, 1.27 and 0.00 per electron mass.
The conduction bottom lies at Γ, and is 78% Lu d, 7% Br d, 7% Lu s and 4% Br p. Its inverse masses along x, y and z are 0.23, 3.08 and 0.36 per electron mass.
The relaxation and the bands in r²SCAN+rVV10 took 33.73 CPU core-hours.
In our DFT code, on that code's own k-mesh, r²SCAN without rVV10 gives a gap of 3.99 eV and the hybrid with 32.6% exact exchange 6.31 eV. That share is 1/ε∞, with ε∞ = 3.07 from r²SCAN's linear response for S5, since this one's own ε∞ wasn't calculated. Adding the shift gives 6.29 eV.
The r²SCAN and hybrid runs together took 2.12 CPU core-hours.

S7, an ordered state, has 24 atoms in the cell that was calculated.
Its relaxation, from the learned potential's structure, with the volume in Å³/atom, the pressure in GPa, the largest force in eV/Å and the energy in meV/atom above the last step's:
34.432 +0.30 0.114 +0.62
33.747 +0.58 0.118 +1.10
34.352 +0.01 0.005 0.00
Relaxed:
P21/c; a 6.860, b 8.303, c 14.496, α 90.0, β 93.1, γ 90.0
K 4e 0.294 0.168 0.729
Lu 4e 0.748 0.412 0.436
Br 4e 0.426 0.863 0.606
Br 4e 0.089 0.285 0.508
Br 4e 0.587 0.403 0.611
Br 4e 0.858 0.040 0.764
K has 7 Br at 3.24–3.56 Å; Lu has 6 Br at 2.63–2.85 Å.
By those neighbours, the K polyhedra share corners and edges with one another and form sheets; the Lu polyhedra share edges with one another and form chains. All the bonds between cations and anions together form a three-dimensional network.

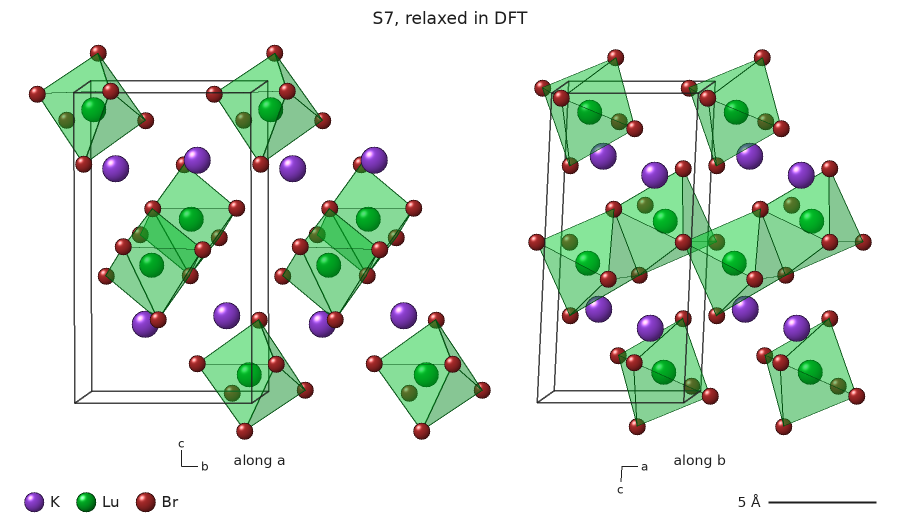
S7, relaxed in DFT, seen along a (left) and along b (right), with its conventional cell outlined. Polyhedra are drawn round Lu, and the bonds of K are left out.

Volume 34.35 Å³/atom. Energy +5.9 meV/atom above DFT's lowest, where the learned potential had +5.7 above its own lowest of these.
On the final k-mesh, 4×3×2, the largest force is 0.004 eV/Å.
The gap is 4.62 eV, and the smallest direct one 4.65 eV.
The valence top lies at k = (0.500, 0.333, 0.000) in the calculated cell's axes, and is 97% Br p. Its inverse masses along x, y and z are 0.07, 0.33 and 0.32 per electron mass.
The conduction bottom lies at A, and is 81% Lu d, 9% Br p and 7% Br d, 2-fold degenerate or nearly so. Its inverse masses along x, y and z, as a mean over those bands, are 0.80, 0.49 and 0.12 per electron mass.
The relaxation and the bands in r²SCAN+rVV10 took 49.12 CPU core-hours.
In our DFT code, on that code's own k-mesh, r²SCAN without rVV10 gives a gap of 4.69 eV and the hybrid with 32.6% exact exchange 7.06 eV. That share is 1/ε∞, with ε∞ = 3.07 from r²SCAN's linear response for S5, since this one's own ε∞ wasn't calculated. Adding the shift gives 6.99 eV.
The bands nearest the valence top, in eV from it:
Γ: -0.47 -0.37 -0.35 -0.30 -0.27 -0.26 -0.14 -0.04 4.90 4.96 5.00 5.10 5.10 5.14 5.29 5.36
Z: -0.40 -0.40 -0.37 -0.37 -0.26 -0.26 -0.02 -0.02 4.98 4.98 5.01 5.01 5.15 5.15 5.39 5.39
D: -0.47 -0.47 -0.33 -0.33 -0.25 -0.25 -0.03 -0.03 4.98 4.98 5.02 5.02 5.15 5.15 5.37 5.37
B: -0.41 -0.41 -0.33 -0.33 -0.28 -0.28 -0.10 -0.10 4.93 4.93 5.04 5.04 5.14 5.14 5.39 5.39
A: -0.39 -0.39 -0.38 -0.38 -0.24 -0.24 -0.07 -0.07 4.62 4.62 4.74 4.74 5.27 5.27 5.38 5.38
E: -0.51 -0.51 -0.32 -0.32 -0.27 -0.27 -0.03 -0.03 4.72 4.72 4.73 4.73 5.27 5.27 5.30 5.30
C_2: -0.47 -0.47 -0.32 -0.32 -0.28 -0.28 -0.02 -0.02 4.68 4.68 4.78 4.78 5.25 5.25 5.31 5.31
Y_2: -0.42 -0.41 -0.41 -0.37 -0.25 -0.19 -0.10 -0.04 4.62 4.63 4.73 4.74 5.29 5.30 5.32 5.35
0.5 of the way from Γ to Z: -0.45 -0.39 -0.35 -0.34 -0.27 -0.26 -0.07 -0.03 4.94 4.97 5.00 5.05 5.12 5.17 5.36 5.41
0.5 of the way from Z to D: -0.43 -0.43 -0.34 -0.34 -0.25 -0.25 -0.02 -0.02 4.98 4.98 5.02 5.02 5.15 5.15 5.38 5.38
0.5 of the way from D to B: -0.46 -0.46 -0.32 -0.32 -0.26 -0.26 -0.06 -0.06 4.96 4.96 5.03 5.03 5.15 5.15 5.38 5.38
0.5 of the way from B to Γ: -0.47 -0.35 -0.34 -0.32 -0.29 -0.26 -0.12 -0.06 4.91 4.95 5.01 5.07 5.12 5.14 5.37 5.40
0.5 of the way from Γ to A: -0.42 -0.40 -0.35 -0.34 -0.25 -0.24 -0.12 -0.07 4.72 4.78 4.85 4.91 5.17 5.17 5.43 5.47
0.5 of the way from A to E: -0.46 -0.46 -0.37 -0.37 -0.24 -0.24 -0.05 -0.05 4.67 4.67 4.73 4.73 5.28 5.28 5.34 5.34
0.5 of the way from E to Z: -0.46 -0.46 -0.34 -0.34 -0.28 -0.28 -0.03 -0.03 4.83 4.83 4.91 4.91 5.15 5.15 5.48 5.48
0.5 of the way from Z to C_2: -0.45 -0.45 -0.32 -0.32 -0.28 -0.28 -0.02 -0.02 4.82 4.82 4.92 4.92 5.14 5.14 5.48 5.48
0.5 of the way from C_2 to Y_2: -0.44 -0.43 -0.41 -0.38 -0.25 -0.21 -0.08 -0.01 4.66 4.66 4.75 4.75 5.29 5.29 5.29 5.34
0.5 of the way from Y_2 to Γ: -0.43 -0.39 -0.38 -0.36 -0.26 -0.24 -0.12 -0.05 4.72 4.78 4.88 4.90 5.13 5.20 5.43 5.49
The density of states per eV and atom, smeared by 0.1 eV, against the energy in eV from the valence top. An orbital's share counts only what lies in the atoms' spheres. Energies with no states are left out. Columns: total, K s, K d, Br p, Br d, Lu s, Lu d, Lu f.
-3.8: 0.42 0.00 0.00 0.01 0.00 0.00 0.00 0.41
-3.6: 7.81 0.00 0.00 0.09 0.00 0.00 0.00 7.61
-3.4: 3.45 0.00 0.00 0.06 0.00 0.01 0.00 3.32
-3.2: 0.70 0.00 0.00 0.28 0.00 0.05 0.01 0.07
-3.0: 0.77 0.00 0.00 0.33 0.00 0.05 0.01 0.04
-2.8: 0.18 0.00 0.00 0.08 0.00 0.01 0.00 0.01
-2.6: 0.70 0.00 0.00 0.34 0.00 0.00 0.03 0.01
-2.4: 1.20 0.01 0.00 0.59 0.00 0.00 0.06 0.01
-2.2: 1.29 0.01 0.00 0.64 0.00 0.00 0.07 0.01
-2.0: 0.97 0.00 0.00 0.48 0.00 0.00 0.05 0.01
-1.8: 1.28 0.00 0.00 0.66 0.00 0.01 0.07 0.01
-1.6: 1.56 0.00 0.00 0.82 0.00 0.01 0.08 0.02
-1.4: 1.48 0.01 0.00 0.79 0.00 0.00 0.06 0.02
-1.2: 1.56 0.00 0.00 0.87 0.00 0.00 0.03 0.02
-1.0: 1.70 0.01 0.00 0.97 0.00 0.00 0.03 0.02
-0.8: 1.74 0.00 0.01 1.00 0.00 0.00 0.03 0.02
-0.6: 1.47 0.00 0.00 0.87 0.00 0.00 0.02 0.02
-0.4: 1.68 0.00 0.00 1.02 0.00 0.00 0.01 0.02
-0.2: 1.07 0.00 0.00 0.66 0.00 0.00 0.01 0.01
0.0: 0.59 0.00 0.00 0.37 0.00 0.00 0.00 0.01
0.2: 0.03 0.00 0.00 0.02 0.00 0.00 0.00 0.00
4.4: 0.01 0.00 0.00 0.00 0.00 0.00 0.00 0.00
4.6: 0.26 0.00 0.00 0.02 0.01 0.00 0.13 0.00
4.8: 0.80 0.00 0.00 0.05 0.03 0.00 0.41 0.00
5.0: 0.72 0.00 0.00 0.05 0.03 0.00 0.38 0.00
5.2: 0.73 0.01 0.00 0.05 0.03 0.00 0.39 0.00
5.4: 0.83 0.01 0.00 0.04 0.03 0.01 0.48 0.00
5.6: 1.14 0.01 0.01 0.06 0.03 0.01 0.68 0.00
5.8: 0.58 0.01 0.00 0.03 0.01 0.01 0.32 0.00
6.0: 0.06 0.01 0.00 0.00 0.00 0.00 0.01 0.00
6.2: 0.16 0.01 0.00 0.01 0.00 0.01 0.02 0.00
6.4: 0.28 0.01 0.00 0.02 0.01 0.01 0.07 0.00
6.6: 0.55 0.02 0.01 0.03 0.02 0.01 0.19 0.00
6.8: 0.80 0.02 0.01 0.05 0.04 0.01 0.31 0.00
7.0: 0.98 0.03 0.02 0.06 0.05 0.01 0.40 0.00
7.2: 0.91 0.02 0.02 0.07 0.05 0.02 0.35 0.00
7.4: 0.63 0.03 0.02 0.05 0.04 0.05 0.12 0.00
7.6: 0.90 0.04 0.04 0.07 0.05 0.09 0.10 0.00
7.8: 1.07 0.06 0.07 0.08 0.06 0.08 0.10 0.00
8.0: 0.76 0.04 0.06 0.05 0.05 0.04 0.07 0.00
8.2: 0.88 0.04 0.07 0.07 0.05 0.03 0.08 0.00
8.4: 1.02 0.06 0.10 0.08 0.06 0.03 0.08 0.01
8.6: 0.83 0.06 0.10 0.06 0.05 0.02 0.05 0.00

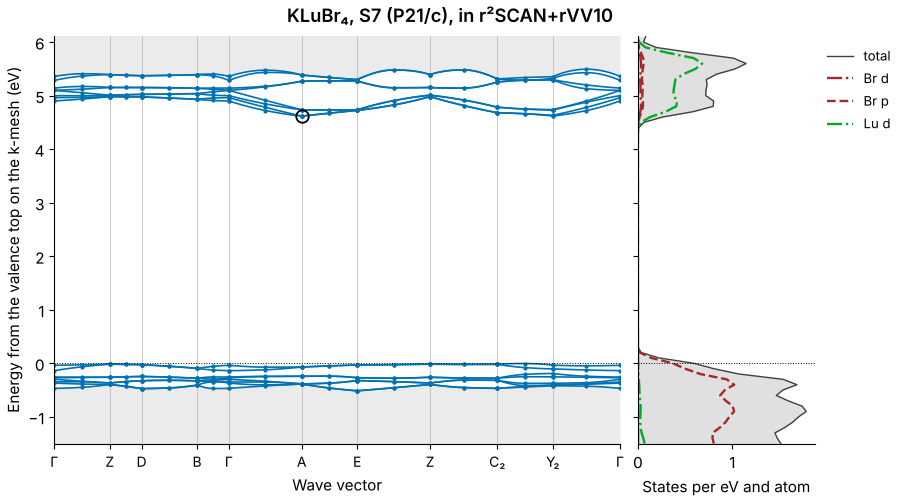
Bands and density of states of S7, in its cell of 24 atoms. The gap is 4.62 eV and indirect. The valence top lies at k = (0.50, 0.33, 0.00) in the calculated cell's axes with most weight on Br p, and the conduction bottom at A with most on Lu d. Dots are calculated levels and lines join them in order of energy; only 16 bands round the valence top were kept, and any others lie in the grey areas. A ring marks the conduction bottom.

S8, an ordered state, has 36 atoms in the cell that was calculated.
Its relaxation, from the learned potential's structure, with the volume in Å³/atom, the pressure in GPa, the largest force in eV/Å and the energy in meV/atom above the last step's:
33.240 +0.32 0.108 +0.62
33.909 +0.08 0.106 +1.08
33.222 0.00 0.009 0.00
Relaxed:
P-1; a 6.866, b 9.302, c 19.509, α 81.1, β 88.5, γ 76.3
K 2i 0.234 0.031 0.425
K 2i 0.417 0.831 0.792
K 2i 0.017 0.492 0.869
Lu 2i 0.773 0.752 0.372
Lu 2i 0.665 0.422 0.699
Lu 2i 0.784 0.905 0.966
Br 2i 0.778 0.679 0.694
Br 2i 0.590 0.756 0.493
Br 2i 0.147 0.637 0.427
Br 2i 0.032 0.258 0.757
Br 2i 0.210 0.959 0.632
Br 2i 0.695 0.473 0.368
Br 2i 0.945 0.863 0.842
Br 2i 0.576 0.137 0.708
Br 2i 0.505 0.460 0.824
Br 2i 0.414 0.052 0.907
Br 2i 0.707 0.634 0.985
Br 2i 0.863 0.191 0.960
K has 5 to 8 Br at 3.18–3.87 Å (uncounted ones from 3.84); Lu has 6 Br at 2.66–2.83 Å.
By those neighbours, the K polyhedra share corners, edges and faces with one another and form sheets; the Lu polyhedra share edges with one another and form chains. All the bonds between cations and anions together form a three-dimensional network.

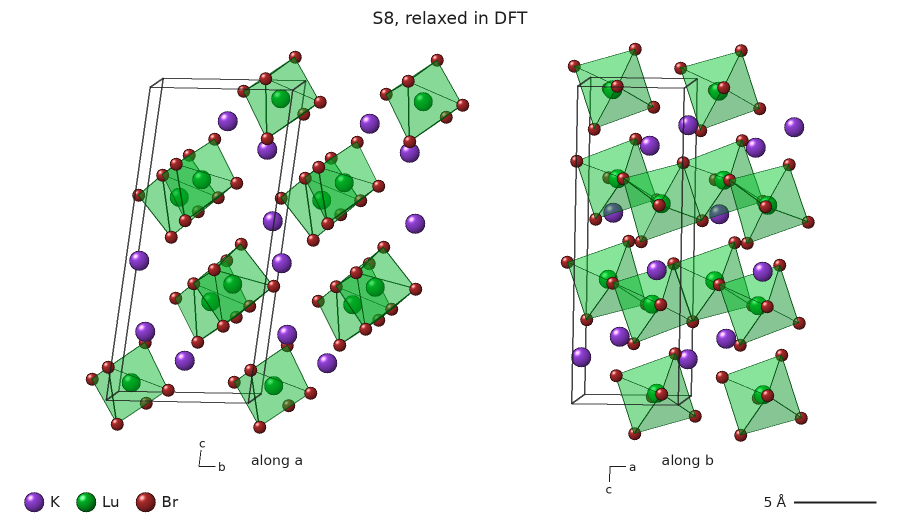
S8, relaxed in DFT, seen along a (left) and along b (right), with its conventional cell outlined. Polyhedra are drawn round Lu, and the bonds of K are left out.

Volume 33.22 Å³/atom. Energy +6.2 meV/atom above DFT's lowest, where the learned potential had +6.7 above its own lowest of these.
On the final k-mesh, 4×3×2, the largest force is 0.010 eV/Å.
The gap is 4.60 eV, and the smallest direct one 4.67 eV.
The valence top lies at k = (0.000, 0.000, 0.000) in the calculated cell's axes, and is 96% Br p. Its inverse masses along x, y and z are 0.68, 0.36 and 0.70 per electron mass.
The conduction bottom lies at k = (0.500, 0.000, 0.500) in the calculated cell's axes, and is 80% Lu d, 10% Br p and 7% Br d. Its inverse masses along x, y and z are 0.83, 0.08 and 0.13 per electron mass.
The relaxation and the bands in r²SCAN+rVV10 took 62.03 CPU core-hours.
In our DFT code, on that code's own k-mesh, r²SCAN without rVV10 gives a gap of 4.69 eV and the hybrid with 32.6% exact exchange 7.05 eV. That share is 1/ε∞, with ε∞ = 3.07 from r²SCAN's linear response for S5, since this one's own ε∞ wasn't calculated. Adding the shift gives 6.97 eV.
The density of states per eV and atom, smeared by 0.1 eV, against the energy in eV from the valence top. An orbital's share counts only what lies in the atoms' spheres. Energies with no states are left out. Columns: total, Br p, Br d, Lu s, Lu d, Lu f.
-3.8: 0.15 0.00 0.00 0.00 0.00 0.14
-3.6: 5.16 0.06 0.00 0.00 0.00 5.02
-3.4: 6.12 0.07 0.00 0.00 0.00 5.97
-3.2: 0.71 0.21 0.00 0.04 0.01 0.24
-3.0: 0.80 0.34 0.00 0.05 0.01 0.04
-2.8: 0.32 0.14 0.00 0.02 0.00 0.01
-2.6: 0.44 0.21 0.00 0.00 0.02 0.01
-2.4: 1.14 0.55 0.00 0.00 0.05 0.01
-2.2: 1.32 0.64 0.00 0.00 0.07 0.01
-2.0: 1.25 0.62 0.00 0.00 0.06 0.01
-1.8: 1.28 0.65 0.00 0.01 0.06 0.01
-1.6: 1.42 0.74 0.00 0.00 0.07 0.01
-1.4: 1.36 0.72 0.00 0.00 0.06 0.02
-1.2: 1.50 0.82 0.00 0.00 0.04 0.02
-1.0: 1.68 0.95 0.00 0.00 0.03 0.02
-0.8: 1.62 0.94 0.00 0.00 0.02 0.02
-0.6: 1.65 0.98 0.00 0.00 0.02 0.02
-0.4: 1.60 0.97 0.00 0.00 0.01 0.02
-0.2: 1.44 0.90 0.00 0.00 0.01 0.02
0.0: 0.64 0.40 0.00 0.00 0.00 0.01
0.2: 0.02 0.01 0.00 0.00 0.00 0.00
4.4: 0.01 0.00 0.00 0.00 0.00 0.00
4.6: 0.20 0.01 0.01 0.00 0.10 0.00
4.8: 0.78 0.05 0.03 0.00 0.39 0.00
5.0: 0.80 0.05 0.03 0.00 0.41 0.00
5.2: 0.68 0.04 0.03 0.00 0.35 0.00
5.4: 0.63 0.03 0.02 0.00 0.35 0.00
5.6: 1.08 0.06 0.03 0.01 0.62 0.00
5.8: 0.86 0.05 0.02 0.01 0.49 0.00
6.0: 0.19 0.01 0.00 0.00 0.07 0.00
6.2: 0.16 0.01 0.00 0.00 0.02 0.00
6.4: 0.18 0.01 0.00 0.00 0.03 0.00
6.6: 0.44 0.03 0.01 0.01 0.13 0.00
6.8: 0.71 0.04 0.03 0.01 0.23 0.00
7.0: 0.95 0.05 0.05 0.02 0.33 0.00
7.2: 1.07 0.07 0.06 0.03 0.36 0.00
7.4: 0.96 0.07 0.05 0.04 0.26 0.00

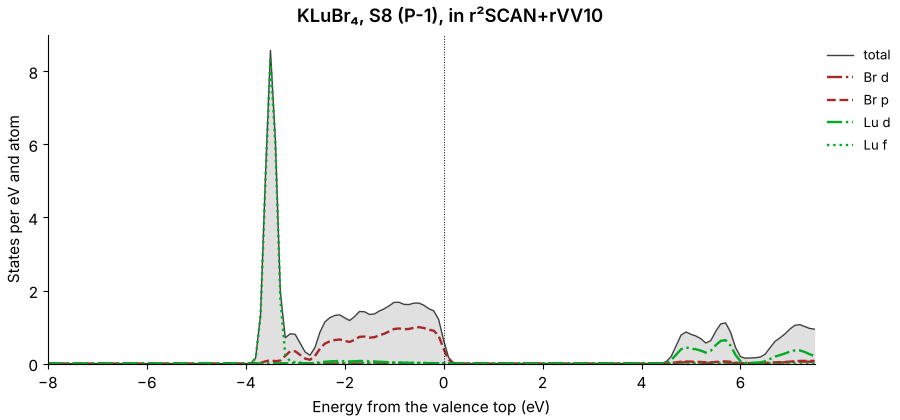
Density of states of S8, smeared by 0.1 eV. The gap on the k-mesh is 4.60 eV. The valence top has most weight on Br p, and the conduction bottom on Lu d. No bands along a path were calculated for this cell of 36 atoms.
